# The electronic structure of Zn4HI7, state by state

The nominal charges in Zn4HI7 are Zn +2, H -1 and I -1. A search with a learned interatomic potential found its low states, of which a few were chosen to stand for the rest. The states were relaxed in DFT (VASP 6.6.1, r²SCAN+rVV10, PAW, a cutoff of 600 eV, no spin-orbit coupling and no U), keeping their symmetry. They were picked by the potential's energies, as the lowest states of the close polymorphs and of some unlike ones, so some low states are left out. The relaxations used a coarser k-mesh than the final energies and bands. A structure is given by its space group, its conventional cell in Å and degrees, and one atom of each site, with its Wyckoff position and fractional coordinates. Wave vectors and meshes refer to the primitive cell that was calculated, which isn't always the one printed. An atom's neighbours are those within 1.2 times the distance of its nearest, with each distance scaled by the two atoms' covalent radii, and any within the sum of those radii.

S1, an ordered state, has 24 atoms in the cell that was calculated.
Its relaxation, from the learned potential's structure, with the volume in Å³/atom, the pressure in GPa, the largest force in eV/Å and the energy in meV/atom above the last step's:
33.628 +0.09 0.017 +0.20
34.304 -0.50 0.022 +1.81
33.513 -0.11 0.019 +0.02
32.869 +0.06 0.091 +0.65
33.135 -0.04 0.050 -0.10
32.867 -0.01 0.051 +0.13
32.708 +0.14 0.059 +0.32
32.793 +0.13 0.038 0.00
Relaxed:
P1; a 4.216, b 4.278, c 43.680, α 90.0, β 87.4, γ 89.9
Zn 0.735 0.115 0.369
Zn 0.372 0.596 0.093
Zn 0.327 0.614 0.231
Zn 0.924 0.214 0.958
Zn 0.931 0.715 0.920
Zn 0.105 0.621 0.647
Zn 0.503 0.114 0.785
Zn 0.661 0.117 0.508
H 0.925 0.594 0.956
H 0.935 0.094 0.922
I 0.842 0.609 0.195
I 0.684 0.617 0.473
I 0.304 0.113 0.267
I 0.408 0.060 0.991
I 0.888 0.591 0.057
I 0.755 0.615 0.333
I 0.219 0.114 0.405
I 0.358 0.096 0.128
I 0.528 0.613 0.749
I 0.987 0.102 0.821
I 0.146 0.116 0.544
I 0.621 0.619 0.611
I 0.449 0.563 0.887
I 0.085 0.120 0.683
Zn has 4 H/I at 1.63–2.64 Å (uncounted ones from 2.66).
By those neighbours, the Zn polyhedra share corners with one another and form sheets. All the bonds between cations and anions together form sheets.

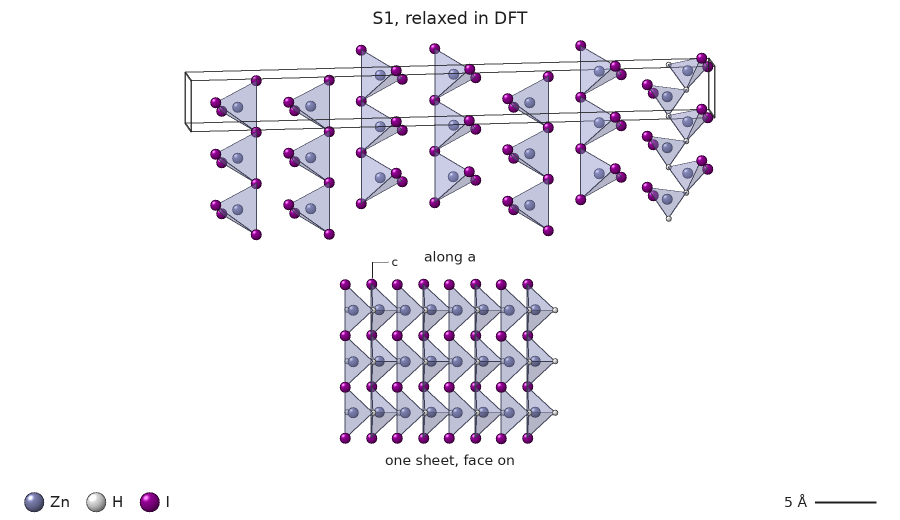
S1, relaxed in DFT, seen along a (above) and as one sheet, face on (below), with its conventional cell outlined. Polyhedra are drawn round Zn.

Volume 32.79 Å³/atom. Energy +0.1 meV/atom above DFT's lowest, where the learned potential had 0.0 above its own lowest of these.
On the final k-mesh, 6×6×1, the largest force is 0.039 eV/Å.
The gap is 2.67 eV, and direct.
The valence top lies at Γ, and is 95% I p and 5% Zn d. Its inverse masses along x, y and z are 2.45, 0.05 and 0.04 per electron mass.
The conduction bottom lies at X, and is 53% Zn s, 21% I s, 19% I p and 4% I d. Its inverse masses along x, y and z are 3.59, 4.45 and 0.86 per electron mass.
The relaxation and the bands in r²SCAN+rVV10 took 1313 s on 60 CPU cores (Intel(R) Xeon(R) Processor), not counting earlier runs of it.
In our DFT code, on that code's own k-mesh, r²SCAN without rVV10 gives a gap of 2.73 eV and the hybrid with 23.6% exact exchange 4.22 eV. That share is 1/ε∞, with ε∞ = 4.23 from r²SCAN's linear response for this state. Adding the shift gives 4.16 eV.
The bands nearest the valence top, in eV from it:
Γ: -0.28 -0.26 -0.20 -0.18 -0.15 -0.08 -0.03 0.00 2.68 2.82 3.05 3.26 3.47 3.57 3.77 3.97
X: -0.27 -0.24 -0.20 -0.18 -0.15 -0.08 -0.03 0.00 2.67 2.86 3.00 3.32 3.41 3.58 3.77 3.96
Y: -0.50 -0.47 -0.22 -0.22 -0.22 -0.20 -0.19 -0.18 3.20 3.21 3.47 3.49 3.69 3.76 3.79 3.83
Z: -0.41 -0.32 -0.28 -0.28 -0.27 -0.27 -0.26 -0.25 3.05 3.07 3.33 3.36 3.60 3.60 4.49 4.92
R: -1.47 -1.47 -1.39 -1.38 -1.30 -1.30 -1.06 -1.05 3.54 3.56 3.93 3.96 4.01 4.04 4.34 4.38
T: -1.47 -1.47 -1.39 -1.38 -1.30 -1.30 -1.06 -1.05 3.54 3.56 3.93 3.96 4.01 4.04 4.34 4.38
U: -0.41 -0.32 -0.28 -0.28 -0.27 -0.27 -0.26 -0.25 3.06 3.07 3.33 3.36 3.59 3.61 4.49 4.92
V: -0.51 -0.47 -0.22 -0.22 -0.22 -0.20 -0.19 -0.18 3.20 3.21 3.47 3.49 3.69 3.76 3.78 3.83
0.5 of the way from Γ to X: -0.27 -0.25 -0.20 -0.18 -0.15 -0.08 -0.03 0.00 2.67 2.84 3.02 3.29 3.44 3.58 3.77 3.97
0.5 of the way from Y to Γ: -0.40 -0.38 -0.31 -0.24 -0.21 -0.17 -0.05 -0.04 3.11 3.34 3.40 3.56 3.66 3.70 3.83 4.49
0.5 of the way from Γ to Z: -0.45 -0.40 -0.36 -0.30 -0.26 -0.20 -0.17 -0.11 3.19 3.24 3.38 3.42 3.64 3.66 4.77 4.84
0.5 of the way from R to Γ: -0.75 -0.68 -0.67 -0.58 -0.56 -0.53 -0.51 -0.44 4.07 4.15 4.24 4.31 4.50 4.53 4.62 5.17
0.5 of the way from Γ to T: -0.74 -0.69 -0.65 -0.58 -0.57 -0.53 -0.52 -0.44 4.07 4.15 4.24 4.31 4.50 4.54 4.62 5.17
0.5 of the way from U to Γ: -0.45 -0.40 -0.36 -0.30 -0.26 -0.20 -0.17 -0.11 3.19 3.24 3.38 3.42 3.64 3.66 4.77 4.84
0.5 of the way from Γ to V: -0.40 -0.38 -0.31 -0.24 -0.21 -0.17 -0.05 -0.04 3.11 3.34 3.39 3.56 3.66 3.70 3.83 4.49
The density of states per eV and atom, smeared by 0.1 eV, against the energy in eV from the valence top. An orbital's share counts only what lies in the atoms' spheres. Energies with no states are left out. Columns: total, Zn s, Zn p, Zn d, I p, I d.
-7.8: 0.05 0.01 0.00 0.02 0.00 0.00
-7.6: 0.14 0.02 0.00 0.06 0.00 0.00
-7.4: 0.25 0.01 0.01 0.17 0.00 0.00
-7.2: 0.35 0.01 0.01 0.26 0.00 0.00
-7.0: 0.04 0.00 0.00 0.03 0.00 0.00
-6.8: 0.07 0.00 0.00 0.07 0.00 0.00
-6.6: 2.91 0.00 0.00 2.70 0.07 0.00
-6.4: 7.81 0.01 0.00 7.34 0.10 0.01
-6.2: 4.25 0.00 0.00 4.05 0.03 0.00
-6.0: 0.70 0.00 0.00 0.67 0.01 0.00
-5.8: 0.09 0.01 0.00 0.06 0.00 0.00
-5.6: 0.12 0.01 0.00 0.06 0.01 0.00
-5.4: 0.12 0.02 0.00 0.05 0.01 0.00
-5.2: 0.03 0.00 0.00 0.01 0.00 0.00
-5.0: 0.02 0.01 0.00 0.00 0.01 0.00
-4.8: 0.24 0.05 0.00 0.02 0.06 0.00
-4.6: 0.53 0.11 0.01 0.03 0.14 0.00
-4.4: 0.52 0.10 0.00 0.02 0.15 0.00
-4.2: 0.52 0.10 0.01 0.02 0.15 0.00
-4.0: 0.24 0.05 0.00 0.01 0.07 0.00
-3.8: 0.31 0.05 0.01 0.01 0.09 0.00
-3.6: 0.38 0.06 0.00 0.02 0.11 0.00
-3.4: 0.09 0.02 0.00 0.00 0.03 0.00
-3.2: 0.06 0.00 0.00 0.00 0.02 0.00
-3.0: 0.46 0.00 0.03 0.01 0.17 0.00
-2.8: 0.84 0.01 0.05 0.03 0.32 0.00
-2.6: 0.66 0.01 0.04 0.02 0.26 0.00
-2.4: 0.79 0.01 0.04 0.02 0.32 0.00
-2.2: 1.02 0.01 0.05 0.04 0.43 0.00
-2.0: 1.14 0.01 0.06 0.04 0.50 0.00
-1.8: 1.15 0.01 0.06 0.04 0.52 0.00
-1.6: 1.23 0.00 0.06 0.04 0.57 0.00
-1.4: 1.17 0.00 0.05 0.05 0.56 0.00
-1.2: 1.26 0.00 0.05 0.05 0.63 0.00
-1.0: 1.18 0.00 0.03 0.03 0.60 0.00
-0.8: 1.12 0.00 0.02 0.03 0.58 0.00
-0.6: 1.18 0.00 0.02 0.04 0.63 0.00
-0.4: 1.02 0.00 0.01 0.03 0.56 0.00
-0.2: 0.68 0.00 0.00 0.02 0.39 0.00
0.0: 0.17 0.00 0.00 0.00 0.10 0.00
0.2: 0.01 0.00 0.00 0.00 0.00 0.00
2.6: 0.01 0.00 0.00 0.00 0.00 0.00
2.8: 0.01 0.00 0.00 0.00 0.00 0.00
3.0: 0.07 0.02 0.00 0.00 0.01 0.00
3.2: 0.19 0.06 0.01 0.00 0.02 0.01
3.4: 0.21 0.06 0.01 0.00 0.03 0.01
3.6: 0.25 0.07 0.01 0.00 0.04 0.01
3.8: 0.47 0.13 0.01 0.00 0.08 0.02
4.0: 0.81 0.23 0.01 0.01 0.16 0.04
4.2: 0.54 0.14 0.01 0.01 0.10 0.03
4.4: 0.42 0.10 0.02 0.01 0.07 0.02
4.6: 0.22 0.04 0.01 0.00 0.03 0.01
4.8: 0.27 0.02 0.02 0.01 0.02 0.02
5.0: 0.37 0.02 0.04 0.01 0.03 0.02
5.2: 0.40 0.01 0.05 0.01 0.03 0.02
5.4: 0.40 0.01 0.05 0.01 0.03 0.03
5.6: 0.54 0.01 0.06 0.01 0.04 0.04
5.8: 0.77 0.01 0.09 0.01 0.06 0.06
6.0: 0.70 0.01 0.08 0.01 0.05 0.06
6.2: 0.83 0.01 0.10 0.02 0.07 0.07
6.4: 0.77 0.01 0.09 0.01 0.06 0.06
6.6: 0.73 0.01 0.09 0.01 0.05 0.07
6.8: 0.76 0.01 0.12 0.01 0.05 0.08
7.0: 0.85 0.00 0.13 0.01 0.06 0.09
7.2: 0.80 0.00 0.11 0.01 0.06 0.09
7.4: 0.67 0.01 0.07 0.01 0.05 0.08

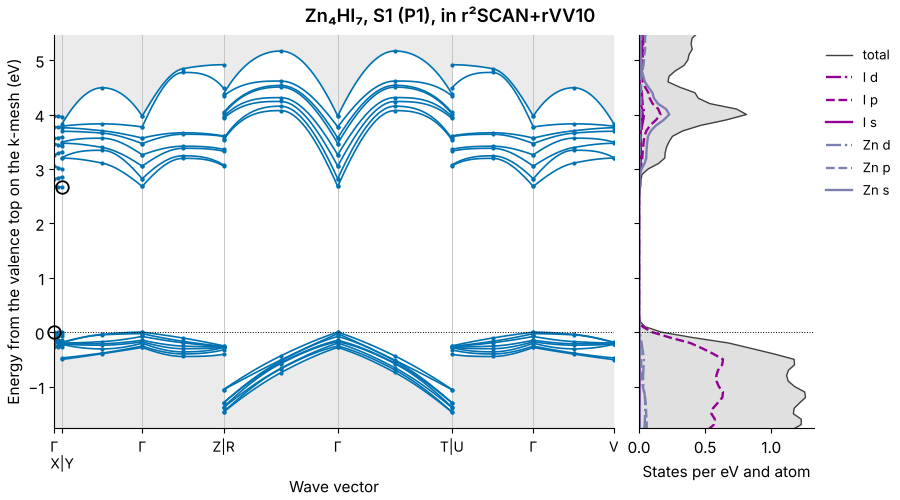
Bands and density of states of S1, in its cell of 24 atoms. The gap is 2.67 eV and direct to within 0.005 eV. The valence top lies at Γ with most weight on I p, and the conduction bottom at X with most on Zn s. Dots are calculated levels and lines join them in order of energy; only 16 bands round the valence top were kept, and any others lie in the grey areas. Rings mark the band edges.

S1074, an ordered state, has 24 atoms in the cell that was calculated.
Relaxed:
P-1; a 8.647, b 8.681, c 11.760, α 89.1, β 89.2, γ 80.9
Zn 2i 0.139 0.803 0.208
Zn 2i 0.897 0.131 0.233
Zn 2i 0.668 0.384 0.980
Zn 2i 0.658 0.374 0.502
H 2i 0.713 0.252 0.881
I 2i 0.136 0.114 0.889
I 2i 0.581 0.670 0.904
I 2i 0.108 0.604 0.874
I 2i 0.186 0.062 0.307
I 2i 0.596 0.627 0.371
I 2i 0.105 0.597 0.369
I 2i 0.676 0.122 0.384
Zn has 4 H/I at 1.65–2.65 Å.
By those neighbours, the Zn polyhedra share corners and edges with one another and form sheets. All the bonds between cations and anions together form sheets.
Volume 36.32 Å³/atom. Energy +19.1 meV/atom above DFT's lowest, where the learned potential had +20.3 above its own lowest of these.
On the final k-mesh, 3×3×2, the largest force is 0.026 eV/Å.
The gap is 3.36 eV, and the smallest direct one 3.50 eV.
The valence top lies at Γ, and is 92% I p and 6% Zn d. Its inverse masses along x, y and z are 0.64, 0.81 and 1.90 per electron mass.
The conduction bottom lies at Y, and is 59% Zn s, 25% I p, 7% I d and 5% I s. Its inverse masses along x, y and z are 1.16, 1.11 and 1.30 per electron mass.
The relaxation and the bands in r²SCAN+rVV10 took 16.82 CPU core-hours.
In our DFT code, on that code's own k-mesh, r²SCAN without rVV10 gives a gap of 3.40 eV and the hybrid with 26.6% exact exchange 5.16 eV. That share is 1/ε∞, with ε∞ = 3.76 from r²SCAN's linear response for this state. Adding the shift gives 5.12 eV.
The r²SCAN and hybrid runs together took 4.56 CPU core-hours.

S11, an ordered state, has 24 atoms in the cell that was calculated.
Its relaxation, from the learned potential's structure, with the volume in Å³/atom, the pressure in GPa, the largest force in eV/Å and the energy in meV/atom above the last step's:
33.634 +0.16 0.065 +0.92
34.310 -0.09 0.071 +0.75
34.084 -0.04 0.013 +0.50
33.654 +0.17 0.034 +0.74
33.897 +0.21 0.007 +0.52
34.025 +0.04 0.011 +0.49
34.025 +0.02 0.009 +0.01
34.710 -0.20 0.009 +0.43
34.056 +0.08 0.016 0.00
34.467 -0.14 0.041 +0.45
34.129 -0.16 0.017 +0.01
34.075 +0.05 0.004 0.00
Relaxed:
P1; a 5.324, b 7.462, c 22.099, α 91.7, β 96.1, γ 110.1
Zn 0.174 0.204 0.015
Zn 0.782 0.134 0.261
Zn 0.884 0.801 0.755
Zn 0.061 0.360 0.486
Zn 0.820 0.233 0.113
Zn 0.542 0.010 0.885
Zn 0.430 0.164 0.358
Zn 0.229 0.592 0.626
H 0.647 0.238 0.308
H 0.957 0.128 0.065
I 0.961 0.488 0.720
I 0.616 0.478 0.064
I 0.287 0.901 0.981
I 0.455 0.960 0.162
I 0.303 0.109 0.789
I 0.963 0.318 0.919
I 0.147 0.407 0.211
I 0.626 0.700 0.850
I 0.327 0.470 0.392
I 0.311 0.284 0.586
I 0.637 0.053 0.456
I 0.978 0.669 0.527
I 0.649 0.900 0.658
I 0.987 0.890 0.310
Zn has 4 H/I at 1.65–2.64 Å.
By those neighbours, the Zn polyhedra share corners and edges with one another and form sheets. All the bonds between cations and anions together form sheets.

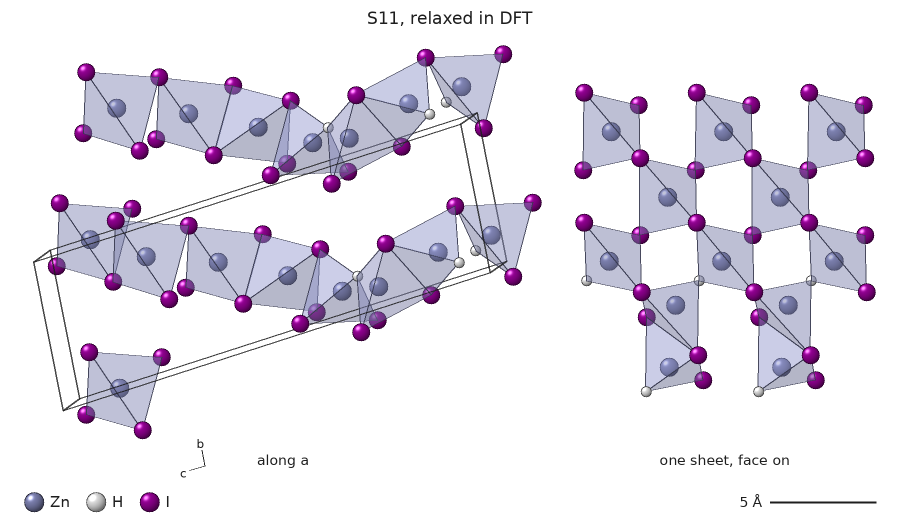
S11, relaxed in DFT, seen along a (left) and as one sheet, face on (right), with its conventional cell outlined. Polyhedra are drawn round Zn.

Volume 34.08 Å³/atom. Energy +0.7 meV/atom above DFT's lowest, where the learned potential had +2.4 above its own lowest of these.
On the final k-mesh, 5×4×1, the largest force is 0.021 eV/Å.
The gap is 3.35 eV, and the smallest direct one 3.36 eV.
The valence top lies at Γ, and is 94% I p and 6% Zn d. Its inverse masses along x, y and z are 0.60, 0.73 and 0.04 per electron mass.
The conduction bottom lies at Y, and is 57% Zn s, 28% I p and 12% I d. Its inverse masses along x, y and z are 0.76, 1.82 and 0.62 per electron mass.
The relaxation and the bands in r²SCAN+rVV10 took 39.53 CPU core-hours.
In our DFT code, on that code's own k-mesh, r²SCAN without rVV10 gives a gap of 3.47 eV and the hybrid with 24.7% exact exchange 5.08 eV. That share is 1/ε∞, with ε∞ = 4.05 from r²SCAN's linear response for this state. Adding the shift gives 4.96 eV.
The r²SCAN and hybrid runs together took 5.18 CPU core-hours.
The bands nearest the valence top, in eV from it:
Γ: -0.30 -0.20 -0.10 0.00 3.43 3.65 3.96 4.06
X: -0.30 -0.20 -0.09 0.00 3.37 3.78 3.95 4.11
Y: -0.45 -0.41 -0.37 -0.28 3.35 3.48 3.80 3.85
Z: -0.37 -0.25 -0.21 -0.16 3.49 3.75 4.01 4.15
R: -0.43 -0.29 -0.24 -0.05 3.49 3.79 4.01 4.04
T: -0.42 -0.27 -0.22 -0.05 3.48 3.75 3.98 4.23
U: -0.36 -0.30 -0.20 -0.14 3.43 3.82 4.04 4.10
V: -0.48 -0.42 -0.36 -0.28 3.38 3.51 3.64 4.01
0.5 of the way from Γ to X: -0.30 -0.20 -0.10 0.00 3.39 3.71 3.97 4.07
0.5 of the way from Y to Γ: -0.40 -0.31 -0.23 -0.13 3.51 3.70 3.78 3.99
0.5 of the way from Γ to Z: -0.34 -0.29 -0.16 -0.10 3.60 3.82 3.92 4.05
0.5 of the way from R to Γ: -0.37 -0.28 -0.15 -0.04 3.45 3.77 3.92 4.09
0.5 of the way from Γ to T: -0.36 -0.28 -0.16 -0.04 3.44 3.80 3.92 4.10
0.5 of the way from U to Γ: -0.33 -0.29 -0.16 -0.11 3.59 3.85 3.91 4.05
0.5 of the way from Γ to V: -0.42 -0.30 -0.23 -0.12 3.52 3.71 3.79 3.94
The density of states per eV and atom, smeared by 0.1 eV, against the energy in eV from the valence top. An orbital's share counts only what lies in the atoms' spheres. Energies with no states are left out. Columns: total, H s, Zn s, Zn p, Zn d, I p, I d.
-7.2: 0.12 0.01 0.00 0.00 0.09 0.00 0.00
-7.0: 0.66 0.06 0.02 0.01 0.48 0.00 0.00
-6.8: 0.07 0.01 0.00 0.00 0.05 0.00 0.00
-6.6: 0.32 0.00 0.00 0.00 0.30 0.01 0.00
-6.4: 4.20 0.00 0.01 0.00 3.89 0.08 0.01
-6.2: 8.44 0.00 0.01 0.00 7.96 0.10 0.01
-6.0: 2.80 0.00 0.00 0.00 2.68 0.02 0.00
-5.8: 0.08 0.00 0.00 0.00 0.08 0.00 0.00
-5.2: 0.03 0.00 0.01 0.00 0.01 0.00 0.00
-5.0: 0.34 0.02 0.07 0.00 0.06 0.05 0.00
-4.8: 0.36 0.02 0.07 0.00 0.07 0.05 0.00
-4.6: 0.15 0.01 0.03 0.00 0.02 0.03 0.00
-4.4: 0.39 0.00 0.08 0.00 0.02 0.11 0.00
-4.2: 0.39 0.00 0.07 0.00 0.01 0.11 0.00
-4.0: 0.55 0.00 0.10 0.00 0.02 0.16 0.00
-3.8: 0.39 0.00 0.07 0.00 0.01 0.12 0.00
-3.6: 0.58 0.00 0.09 0.01 0.02 0.18 0.00
-3.4: 0.14 0.00 0.02 0.00 0.00 0.05 0.00
-3.2: 0.03 0.00 0.00 0.00 0.00 0.01 0.00
-3.0: 0.26 0.00 0.00 0.02 0.00 0.10 0.00
-2.8: 0.57 0.00 0.00 0.04 0.01 0.22 0.00
-2.6: 0.83 0.01 0.00 0.05 0.02 0.33 0.00
-2.4: 0.84 0.01 0.01 0.05 0.03 0.34 0.00
-2.2: 0.75 0.01 0.01 0.05 0.03 0.31 0.00
-2.0: 0.88 0.01 0.01 0.05 0.03 0.37 0.00
-1.8: 0.98 0.01 0.01 0.05 0.04 0.44 0.00
-1.6: 1.11 0.01 0.01 0.05 0.04 0.51 0.00
-1.4: 1.28 0.01 0.01 0.05 0.05 0.61 0.00
-1.2: 1.36 0.01 0.00 0.05 0.05 0.67 0.00
-1.0: 1.33 0.01 0.00 0.04 0.05 0.66 0.00
-0.8: 1.39 0.01 0.00 0.03 0.05 0.71 0.00
-0.6: 1.29 0.01 0.00 0.02 0.04 0.69 0.00
-0.4: 1.06 0.00 0.00 0.01 0.03 0.58 0.00
-0.2: 0.78 0.00 0.00 0.01 0.02 0.45 0.00
0.0: 0.24 0.00 0.00 0.00 0.01 0.14 0.00
0.2: 0.01 0.00 0.00 0.00 0.00 0.01 0.00
3.2: 0.01 0.00 0.00 0.00 0.00 0.00 0.00
3.4: 0.17 0.00 0.05 0.00 0.00 0.03 0.01
3.6: 0.38 0.00 0.12 0.01 0.00 0.06 0.02
3.8: 0.48 0.00 0.15 0.01 0.00 0.08 0.02
4.0: 0.60 0.00 0.18 0.01 0.00 0.11 0.03
4.2: 0.49 0.00 0.14 0.01 0.00 0.09 0.02
4.4: 0.41 0.00 0.10 0.01 0.00 0.07 0.02
4.6: 0.24 0.00 0.04 0.01 0.00 0.03 0.01
4.8: 0.36 0.00 0.05 0.03 0.00 0.04 0.02
5.0: 0.39 0.00 0.04 0.03 0.01 0.04 0.02
5.2: 0.36 0.00 0.02 0.04 0.01 0.03 0.02
5.4: 0.55 0.00 0.02 0.06 0.01 0.05 0.04
5.6: 0.64 0.00 0.02 0.07 0.01 0.05 0.04
5.8: 0.69 0.00 0.01 0.08 0.01 0.06 0.05
6.0: 0.77 0.00 0.01 0.09 0.01 0.06 0.06

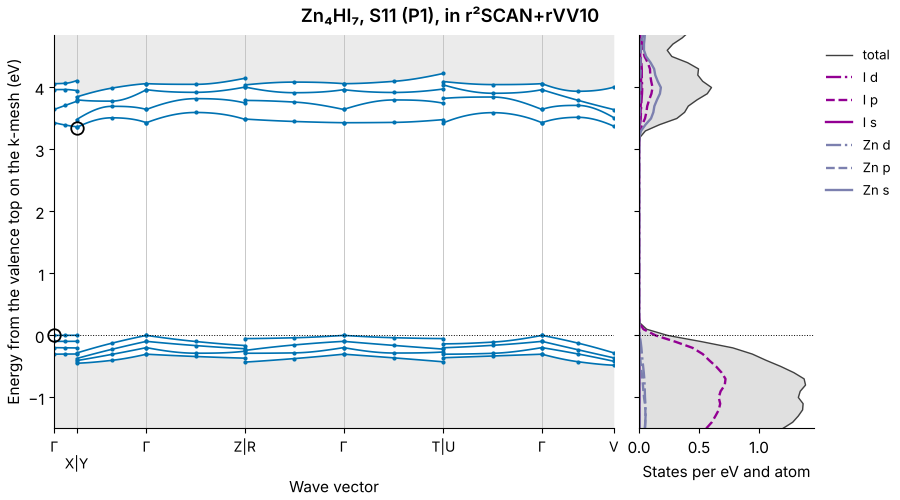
Bands and density of states of S11, in its cell of 24 atoms. The gap is 3.35 eV and indirect. The valence top lies at Γ with most weight on I p, and the conduction bottom at Y with most on Zn s. Dots are calculated levels and lines join them in order of energy; only 8 bands round the valence top were kept, and any others lie in the grey areas. Rings mark the band edges.

S12, an ordered state, has 24 atoms in the cell that was calculated.
Its relaxation, from the learned potential's structure, with the volume in Å³/atom, the pressure in GPa, the largest force in eV/Å and the energy in meV/atom above the last step's:
33.439 +0.16 0.075 +0.40
34.112 -0.12 0.078 +0.26
33.864 +0.02 0.015 0.00
Relaxed:
P1; a 5.224, b 7.451, c 22.397, α 95.9, β 90.8, γ 110.2
Zn 0.744 0.792 0.989
Zn 0.522 0.210 0.264
Zn 0.832 0.865 0.759
Zn 0.431 0.129 0.489
Zn 0.374 0.993 0.120
Zn 0.310 0.759 0.891
Zn 0.958 0.246 0.360
Zn 0.383 0.992 0.629
H 0.695 0.136 0.312
H 0.571 0.866 0.940
I 0.726 0.156 0.721
I 0.481 0.682 0.085
I 0.779 0.305 0.165
I 0.435 0.580 0.795
I 0.166 0.101 0.029
I 0.898 0.512 0.939
I 0.106 0.904 0.218
I 0.167 0.036 0.852
I 0.089 0.961 0.396
I 0.267 0.273 0.587
I 0.833 0.419 0.456
I 0.547 0.848 0.531
I 0.985 0.703 0.663
I 0.365 0.490 0.311
Zn has 4 H/I at 1.65–2.65 Å.
By those neighbours, the Zn polyhedra share corners and edges with one another and form sheets. All the bonds between cations and anions together form sheets.

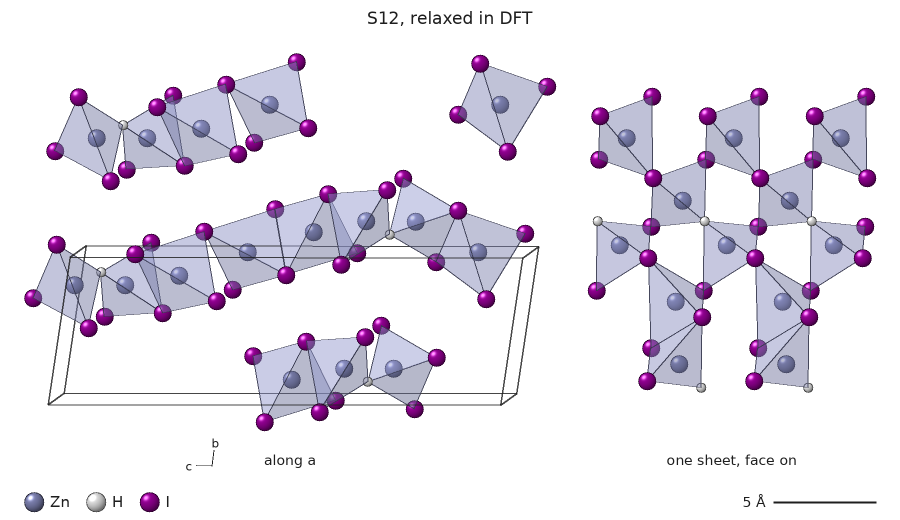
S12, relaxed in DFT, seen along a (left) and as one sheet, face on (right), with its conventional cell outlined. Polyhedra are drawn round Zn.

Volume 33.86 Å³/atom. Energy +0.8 meV/atom above DFT's lowest, where the learned potential had +2.5 above its own lowest of these.
On the final k-mesh, 5×4×1, the largest force is 0.015 eV/Å.
The gap is 3.41 eV, and the smallest direct one 3.54 eV.
The valence top lies at Γ, and is 94% I p and 6% Zn d. Its inverse masses along x, y and z are 0.36, 1.11 and 0.08 per electron mass.
The conduction bottom lies at Z, and is 58% Zn s, 28% I p and 10% I d. Its inverse masses along x, y and z are 0.40, 1.48 and 0.59 per electron mass.
The relaxation and the bands in r²SCAN+rVV10 took 15.37 CPU core-hours.
In our DFT code, on that code's own k-mesh, r²SCAN without rVV10 gives a gap of 3.55 eV and the hybrid with 24.6% exact exchange 5.19 eV. That share is 1/ε∞, with ε∞ = 4.07 from r²SCAN's linear response for this state. Adding the shift gives 5.04 eV.
The r²SCAN and hybrid runs together took 6.42 CPU core-hours.
The bands nearest the valence top, in eV from it:
Γ: -0.25 -0.14 -0.11 0.00 3.55 3.68 3.88 4.10
X: -0.38 -0.28 -0.26 -0.09 3.59 3.74 3.94 4.09
Y: -0.28 -0.14 -0.12 0.00 3.54 3.76 3.81 4.15
Z: -0.46 -0.41 -0.35 -0.30 3.41 3.56 3.68 4.01
R_2: -0.42 -0.30 -0.25 -0.03 3.60 3.76 3.88 4.07
T_2: -0.45 -0.38 -0.37 -0.32 3.43 3.52 3.75 3.90
U_2: -0.41 -0.33 -0.26 -0.03 3.61 3.78 3.86 4.14
V_2: -0.40 -0.31 -0.25 -0.07 3.61 3.68 3.95 4.11
0.5 of the way from Γ to X: -0.31 -0.24 -0.16 -0.10 3.59 3.75 3.97 4.04
0.5 of the way from Y to Γ: -0.26 -0.14 -0.12 0.00 3.54 3.71 3.85 4.13
0.5 of the way from Γ to Z: -0.36 -0.29 -0.23 -0.13 3.60 3.64 3.84 4.02
0.5 of the way from R_2 to Γ: -0.35 -0.25 -0.20 -0.02 3.59 3.62 3.99 4.13
0.5 of the way from Γ to T_2: -0.35 -0.31 -0.23 -0.14 3.60 3.64 3.85 3.99
0.5 of the way from U_2 to Γ: -0.37 -0.26 -0.20 -0.02 3.57 3.64 4.00 4.10
0.5 of the way from Γ to V_2: -0.33 -0.22 -0.17 -0.11 3.60 3.74 3.96 4.07
The density of states per eV and atom, smeared by 0.1 eV, against the energy in eV from the valence top. An orbital's share counts only what lies in the atoms' spheres. Energies with no states are left out. Columns: total, H s, Zn s, Zn p, Zn d, I p, I d.
-7.2: 0.13 0.01 0.00 0.00 0.09 0.00 0.00
-7.0: 0.65 0.06 0.02 0.01 0.48 0.00 0.00
-6.8: 0.06 0.01 0.00 0.00 0.04 0.00 0.00
-6.6: 0.16 0.00 0.00 0.00 0.15 0.00 0.00
-6.4: 3.81 0.00 0.01 0.00 3.53 0.08 0.01
-6.2: 8.79 0.00 0.01 0.00 8.28 0.10 0.01
-6.0: 3.00 0.00 0.00 0.00 2.87 0.02 0.00
-5.8: 0.07 0.00 0.00 0.00 0.07 0.00 0.00
-5.2: 0.03 0.00 0.01 0.00 0.00 0.00 0.00
-5.0: 0.41 0.02 0.08 0.01 0.07 0.06 0.00
-4.8: 0.37 0.02 0.07 0.00 0.07 0.05 0.00
-4.6: 0.03 0.00 0.01 0.00 0.01 0.01 0.00
-4.4: 0.19 0.00 0.04 0.00 0.01 0.05 0.00
-4.2: 0.55 0.00 0.11 0.00 0.02 0.16 0.00
-4.0: 0.66 0.00 0.13 0.00 0.03 0.19 0.00
-3.8: 0.41 0.00 0.07 0.01 0.01 0.13 0.00
-3.6: 0.51 0.00 0.08 0.01 0.01 0.16 0.00
-3.4: 0.16 0.00 0.03 0.00 0.00 0.05 0.00
-3.2: 0.03 0.00 0.00 0.00 0.00 0.01 0.00
-3.0: 0.21 0.00 0.00 0.01 0.00 0.08 0.00
-2.8: 0.54 0.00 0.00 0.03 0.01 0.21 0.00
-2.6: 0.96 0.01 0.01 0.06 0.03 0.38 0.00
-2.4: 0.79 0.01 0.01 0.05 0.02 0.32 0.00
-2.2: 0.74 0.01 0.01 0.04 0.03 0.31 0.00
-2.0: 0.81 0.01 0.01 0.05 0.03 0.34 0.00
-1.8: 0.97 0.01 0.01 0.05 0.04 0.42 0.00
-1.6: 1.13 0.01 0.01 0.05 0.05 0.51 0.00
-1.4: 1.24 0.01 0.01 0.05 0.05 0.58 0.00
-1.2: 1.39 0.01 0.00 0.05 0.06 0.68 0.00
-1.0: 1.30 0.01 0.00 0.04 0.05 0.65 0.00
-0.8: 1.30 0.01 0.00 0.03 0.04 0.67 0.00
-0.6: 1.37 0.01 0.00 0.02 0.04 0.73 0.00
-0.4: 1.16 0.00 0.00 0.01 0.03 0.64 0.00
-0.2: 0.80 0.00 0.00 0.01 0.02 0.46 0.00
0.0: 0.24 0.00 0.00 0.00 0.01 0.14 0.00
0.2: 0.01 0.00 0.00 0.00 0.00 0.01 0.00
3.4: 0.09 0.00 0.03 0.00 0.00 0.01 0.00
3.6: 0.53 0.00 0.17 0.01 0.00 0.09 0.02
3.8: 0.44 0.00 0.14 0.01 0.00 0.08 0.02
4.0: 0.52 0.00 0.16 0.01 0.00 0.10 0.02
4.2: 0.51 0.00 0.14 0.01 0.00 0.10 0.02
4.4: 0.45 0.00 0.11 0.01 0.00 0.08 0.02
4.6: 0.20 0.00 0.03 0.01 0.00 0.03 0.01
4.8: 0.33 0.00 0.05 0.03 0.00 0.04 0.02
5.0: 0.40 0.00 0.04 0.03 0.01 0.04 0.02
5.2: 0.43 0.00 0.03 0.04 0.01 0.04 0.03
5.4: 0.50 0.00 0.02 0.06 0.01 0.04 0.03
5.6: 0.69 0.00 0.02 0.08 0.01 0.06 0.05
5.8: 0.64 0.00 0.01 0.08 0.01 0.05 0.05
6.0: 0.78 0.00 0.01 0.09 0.01 0.06 0.06

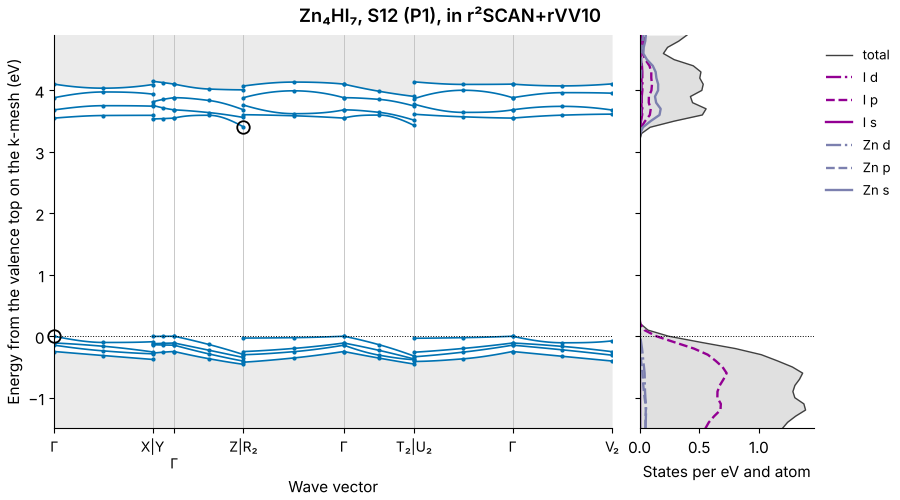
Bands and density of states of S12, in its cell of 24 atoms. The gap is 3.41 eV and indirect. The valence top lies at Γ with most weight on I p, and the conduction bottom at Z with most on Zn s. Dots are calculated levels and lines join them in order of energy; only 8 bands round the valence top were kept, and any others lie in the grey areas. Rings mark the band edges.

S1261, an ordered state, has 24 atoms in the cell that was calculated.
Relaxed:
P1; a 8.717, b 10.399, c 10.427, α 66.6, β 84.3, γ 84.9
Zn 0.809 0.267 0.969
Zn 0.210 0.756 0.996
Zn 0.985 0.364 0.682
Zn 0.493 0.393 0.111
Zn 0.769 0.741 0.498
Zn 0.242 0.238 0.502
Zn 0.994 0.875 0.112
Zn 0.485 0.865 0.644
H 0.159 0.771 0.150
H 0.844 0.291 0.801
I 0.259 0.243 0.751
I 0.227 0.502 0.004
I 0.471 0.394 0.362
I 0.960 0.343 0.440
I 0.522 0.611 0.640
I 0.024 0.112 0.133
I 0.759 0.505 0.003
I 0.751 0.745 0.249
I 0.255 0.991 0.490
I 0.477 0.863 0.895
I 0.973 0.903 0.850
I 0.541 0.155 0.076
I 0.025 0.631 0.616
I 0.732 0.993 0.502
Zn has 4 H/I at 1.66–2.67 Å.
By those neighbours, the Zn polyhedra share corners and edges with one another and form sheets. All the bonds between cations and anions together form sheets.
Volume 35.92 Å³/atom. Energy +22.0 meV/atom above DFT's lowest, where the learned potential had +22.6 above its own lowest of these.
On the final k-mesh, 3×3×3, the largest force is 0.019 eV/Å.
The gap is 3.44 eV, and the smallest direct one 3.52 eV.
The valence top lies at Γ, and is 92% I p and 6% Zn d. Its inverse masses along x, y and z are 0.49, 1.36 and 0.46 per electron mass.
The conduction bottom lies at k = (0.000, -0.333, 0.333) in the calculated cell's axes, and is 58% Zn s, 26% I p, 8% I d and 4% I s. Its inverse masses along x, y and z are 1.42, 0.40 and 0.70 per electron mass.
The relaxation and the bands in r²SCAN+rVV10 took 44.22 CPU core-hours.
In our DFT code, on that code's own k-mesh, r²SCAN without rVV10 gives a gap of 3.48 eV and the hybrid with 26.4% exact exchange 5.24 eV. That share is 1/ε∞, with ε∞ = 3.79 from r²SCAN's linear response for this state. Adding the shift gives 5.20 eV.
The r²SCAN and hybrid runs together took 6.1 CPU core-hours.

S14, an ordered state, has 24 atoms in the cell that was calculated.
Relaxed:
P1; a 5.217, b 7.467, c 22.484, α 83.2, β 83.4, γ 69.7
Zn 0.261 0.054 0.991
Zn 0.216 0.454 0.729
Zn 0.836 0.619 0.259
Zn 0.281 0.381 0.499
Zn 0.725 0.263 0.862
Zn 0.296 0.829 0.131
Zn 0.664 0.482 0.631
Zn 0.903 0.412 0.402
H 0.484 0.379 0.680
H 0.048 0.488 0.451
I 0.509 0.714 0.358
I 0.616 0.948 0.899
I 0.416 0.137 0.089
I 0.332 0.571 0.825
I 0.683 0.516 0.166
I 0.867 0.364 0.957
I 0.141 0.745 0.034
I 0.072 0.152 0.768
I 0.949 0.932 0.225
I 0.101 0.202 0.593
I 0.405 0.661 0.536
I 0.718 0.135 0.447
I 0.217 0.312 0.303
I 0.809 0.731 0.681
Zn has 4 H/I at 1.65–2.65 Å.
By those neighbours, the Zn polyhedra share corners and edges with one another and form sheets. All the bonds between cations and anions together form sheets.
Volume 33.89 Å³/atom. Energy +0.9 meV/atom above DFT's lowest, where the learned potential had +2.6 above its own lowest of these.
On the final k-mesh, 5×4×1, the largest force is 0.016 eV/Å.
The gap is 3.33 eV, and the smallest direct one 3.44 eV.
The valence top lies at X, and is 94% I p and 6% Zn d. Its inverse masses along x, y and z are 0.63, 0.84 and 0.10 per electron mass.
The conduction bottom lies at Y, and is 58% Zn s, 28% I p and 10% I d. Its inverse masses along x, y and z are 0.36, 1.36 and 1.16 per electron mass.
The relaxation and the bands in r²SCAN+rVV10 took 20.42 CPU core-hours.
In our DFT code, on that code's own k-mesh, r²SCAN without rVV10 gives a gap of 3.46 eV and the hybrid with 24.6% exact exchange 5.10 eV. That share is 1/ε∞, with ε∞ = 4.06 from r²SCAN's linear response for this state. Adding the shift gives 4.96 eV.
The r²SCAN and hybrid runs together took 5.22 CPU core-hours.

S178, an ordered state, has 24 atoms in the cell that was calculated.
Relaxed:
P1; a 5.315, b 7.481, c 22.237, α 91.5, β 96.4, γ 110.2
Zn 0.203 0.107 0.990
Zn 0.790 0.048 0.239
Zn 0.918 0.885 0.761
Zn 0.088 0.448 0.494
Zn 0.713 0.011 0.121
Zn 0.552 0.075 0.892
Zn 0.433 0.241 0.366
Zn 0.262 0.678 0.633
H 0.336 0.002 0.943
H 0.964 0.111 0.179
I 0.676 0.349 0.270
I 0.995 0.573 0.726
I 0.542 0.286 0.085
I 0.357 0.766 0.183
I 0.343 0.191 0.796
I 0.819 0.829 0.033
I 0.000 0.350 0.939
I 0.662 0.775 0.856
I 0.353 0.552 0.401
I 0.340 0.370 0.593
I 0.668 0.140 0.462
I 0.010 0.756 0.534
I 0.683 0.985 0.665
I 0.015 0.931 0.330
Zn has 4 H/I at 1.66–2.68 Å.
By those neighbours, the Zn polyhedra share corners and edges with one another and form sheets. All the bonds between cations and anions together form sheets.
Volume 34.28 Å³/atom. Energy +8.0 meV/atom above DFT's lowest, where the learned potential had +10.4 above its own lowest of these.
On the final k-mesh, 5×4×1, the largest force is 0.017 eV/Å.
The gap is 3.33 eV, and the smallest direct one 3.43 eV.
The valence top lies at X, and is 93% I p and 6% Zn d. Its inverse masses along x, y and z are 0.58, 0.74 and 0.18 per electron mass.
The conduction bottom lies at Y, and is 58% Zn s, 27% I p and 11% I d. Its inverse masses along x, y and z are 0.76, 1.58 and 1.25 per electron mass.
The relaxation and the bands in r²SCAN+rVV10 took 17.28 CPU core-hours.
In our DFT code, on that code's own k-mesh, r²SCAN without rVV10 gives a gap of 3.48 eV and the hybrid with 25.0% exact exchange 5.14 eV. That share is 1/ε∞, with ε∞ = 4.00 from r²SCAN's linear response for this state. Adding the shift gives 4.98 eV.
The r²SCAN and hybrid runs together took 4.64 CPU core-hours.

S2, an ordered state, has 24 atoms in the cell that was calculated.
Its relaxation, from the learned potential's structure, with the volume in Å³/atom, the pressure in GPa, the largest force in eV/Å and the energy in meV/atom above the last step's:
33.001 +0.12 0.018 0.00
33.664 -0.27 0.021 +0.48
33.137 -0.03 0.010 0.00
Relaxed:
P1; a 4.216, b 4.282, c 44.093, α 90.0, β 87.3, γ 90.0
Zn 0.294 0.238 0.631
Zn 0.651 0.733 0.907
Zn 0.724 0.738 0.768
Zn 0.086 0.368 0.042
Zn 0.066 0.868 0.080
Zn 0.930 0.736 0.354
Zn 0.000 0.736 0.215
Zn 0.367 0.239 0.492
H 0.083 0.747 0.044
H 0.069 0.247 0.078
I 0.206 0.736 0.804
I 0.349 0.739 0.528
I 0.741 0.238 0.733
I 0.602 0.214 0.010
I 0.134 0.730 0.943
I 0.275 0.738 0.667
I 0.811 0.238 0.596
I 0.670 0.233 0.872
I 0.483 0.737 0.251
I 0.018 0.237 0.180
I 0.884 0.238 0.456
I 0.413 0.737 0.390
I 0.550 0.711 0.112
I 0.950 0.237 0.319
Zn has 4 H/I at 1.63–2.64 Å (uncounted ones from 2.66).
By those neighbours, the Zn polyhedra share corners with one another and form sheets. All the bonds between cations and anions together form sheets.

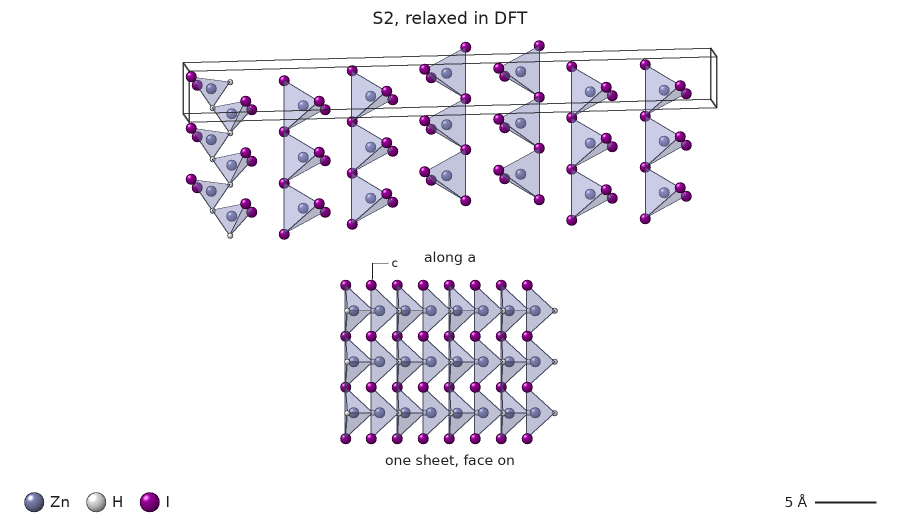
S2, relaxed in DFT, seen along a (above) and as one sheet, face on (below), with its conventional cell outlined. Polyhedra are drawn round Zn.

Volume 33.14 Å³/atom. Energy +0.7 meV/atom above DFT's lowest, where the learned potential had +0.9 above its own lowest of these.
On the final k-mesh, 6×6×1, the largest force is 0.028 eV/Å.
The gap is 2.66 eV, and direct.
The valence top lies at Γ, and is 95% I p and 5% Zn d. Its inverse masses along x, y and z are 2.21, 0.04 and 0.01 per electron mass.
The conduction bottom lies at Z, and is 53% Zn s, 21% I s, 19% I p and 4% I d. Its inverse masses along x, y and z are 3.75, 4.22 and 1.12 per electron mass.
The relaxation and the bands in r²SCAN+rVV10 took 1285 s on 60 CPU cores (Intel(R) Xeon(R) Processor), not counting earlier runs of it.
In our DFT code, on that code's own k-mesh, r²SCAN without rVV10 gives a gap of 2.73 eV and the hybrid with 23.2% exact exchange 4.19 eV. That share is 1/ε∞, with ε∞ = 4.31 from r²SCAN's linear response for this state. Adding the shift gives 4.13 eV.
The r²SCAN and hybrid runs together took 8.01 CPU core-hours.
The bands nearest the valence top, in eV from it:
Γ: -0.29 -0.24 -0.24 -0.18 -0.16 -0.10 -0.08 0.00 2.67 2.79 3.03 3.23 3.46 3.55 3.79 4.00
X: -0.60 -0.46 -0.20 -0.20 -0.18 -0.17 -0.17 -0.17 3.15 3.22 3.22 3.60 3.71 3.75 3.79 3.95
Y: -0.39 -0.31 -0.28 -0.27 -0.27 -0.24 -0.24 -0.24 3.04 3.07 3.08 3.55 3.58 3.59 4.50 4.88
Z: -0.25 -0.24 -0.24 -0.17 -0.16 -0.10 -0.08 0.00 2.66 2.83 2.97 3.30 3.39 3.58 3.79 4.00
R: -1.50 -1.45 -1.44 -1.37 -1.27 -1.07 -1.06 -1.02 3.44 3.56 3.57 3.96 4.01 4.33 4.36 4.44
T: -0.39 -0.31 -0.28 -0.27 -0.27 -0.24 -0.24 -0.24 3.04 3.07 3.08 3.55 3.58 3.59 4.50 4.88
U: -0.61 -0.46 -0.20 -0.20 -0.18 -0.17 -0.17 -0.17 3.15 3.22 3.22 3.61 3.71 3.75 3.79 3.95
V: -1.50 -1.45 -1.44 -1.37 -1.27 -1.07 -1.06 -1.02 3.44 3.56 3.57 3.96 4.01 4.33 4.36 4.43
0.5 of the way from Γ to X: -0.40 -0.38 -0.24 -0.24 -0.20 -0.16 -0.12 -0.04 3.15 3.37 3.40 3.53 3.64 3.66 3.78 4.48
0.5 of the way from Y to Γ: -0.46 -0.40 -0.39 -0.29 -0.26 -0.23 -0.17 -0.11 3.24 3.27 3.37 3.38 3.51 3.64 4.77 4.91
0.5 of the way from Γ to Z: -0.26 -0.24 -0.24 -0.17 -0.16 -0.10 -0.08 0.00 2.67 2.81 3.00 3.26 3.43 3.57 3.79 4.00
0.5 of the way from R to Γ: -0.73 -0.68 -0.64 -0.62 -0.58 -0.52 -0.52 -0.49 4.14 4.18 4.25 4.32 4.50 4.52 4.54 5.09
0.5 of the way from Γ to T: -0.46 -0.40 -0.39 -0.29 -0.26 -0.23 -0.17 -0.11 3.24 3.27 3.37 3.38 3.51 3.64 4.77 4.91
0.5 of the way from U to Γ: -0.40 -0.37 -0.24 -0.24 -0.20 -0.16 -0.12 -0.04 3.15 3.37 3.40 3.53 3.64 3.66 3.78 4.48
0.5 of the way from Γ to V: -0.73 -0.68 -0.65 -0.61 -0.59 -0.52 -0.52 -0.49 4.14 4.18 4.25 4.32 4.50 4.52 4.54 5.09
The density of states per eV and atom, smeared by 0.1 eV, against the energy in eV from the valence top. An orbital's share counts only what lies in the atoms' spheres. Energies with no states are left out. Columns: total, Zn s, Zn p, Zn d, I p, I d.
-7.8: 0.05 0.01 0.00 0.02 0.00 0.00
-7.6: 0.14 0.02 0.00 0.06 0.00 0.00
-7.4: 0.24 0.01 0.01 0.17 0.00 0.00
-7.2: 0.36 0.01 0.01 0.27 0.00 0.00
-7.0: 0.05 0.00 0.00 0.04 0.00 0.00
-6.8: 0.06 0.00 0.00 0.05 0.00 0.00
-6.6: 2.68 0.00 0.00 2.48 0.06 0.00
-6.4: 7.76 0.01 0.00 7.29 0.10 0.01
-6.2: 4.53 0.00 0.00 4.31 0.03 0.00
-6.0: 0.72 0.00 0.00 0.68 0.00 0.00
-5.8: 0.09 0.01 0.00 0.06 0.00 0.00
-5.6: 0.12 0.01 0.00 0.06 0.01 0.00
-5.4: 0.12 0.02 0.00 0.05 0.01 0.00
-5.2: 0.04 0.01 0.00 0.01 0.00 0.00
-5.0: 0.02 0.00 0.00 0.00 0.00 0.00
-4.8: 0.21 0.04 0.00 0.02 0.05 0.00
-4.6: 0.51 0.10 0.01 0.03 0.14 0.00
-4.4: 0.50 0.10 0.00 0.02 0.14 0.00
-4.2: 0.57 0.10 0.01 0.02 0.17 0.00
-4.0: 0.27 0.05 0.00 0.01 0.08 0.00
-3.8: 0.27 0.04 0.01 0.01 0.07 0.00
-3.6: 0.41 0.07 0.00 0.02 0.12 0.00
-3.4: 0.10 0.02 0.00 0.00 0.03 0.00
-3.2: 0.05 0.00 0.00 0.00 0.02 0.00
-3.0: 0.36 0.00 0.02 0.01 0.13 0.00
-2.8: 0.81 0.01 0.05 0.02 0.31 0.00
-2.6: 0.76 0.01 0.04 0.02 0.30 0.00
-2.4: 0.76 0.01 0.04 0.02 0.31 0.00
-2.2: 0.96 0.01 0.05 0.03 0.41 0.00
-2.0: 1.16 0.01 0.06 0.04 0.51 0.00
-1.8: 1.17 0.01 0.06 0.04 0.53 0.00
-1.6: 1.26 0.00 0.06 0.05 0.59 0.00
-1.4: 1.24 0.00 0.06 0.05 0.59 0.00
-1.2: 1.23 0.00 0.05 0.05 0.61 0.00
-1.0: 1.12 0.00 0.03 0.03 0.58 0.00
-0.8: 1.14 0.00 0.02 0.03 0.59 0.00
-0.6: 1.18 0.00 0.02 0.03 0.63 0.00
-0.4: 1.08 0.00 0.01 0.03 0.59 0.00
-0.2: 0.69 0.00 0.00 0.02 0.39 0.00
0.0: 0.15 0.00 0.00 0.00 0.09 0.00
2.6: 0.01 0.00 0.00 0.00 0.00 0.00
2.8: 0.02 0.00 0.00 0.00 0.00 0.00
3.0: 0.08 0.02 0.00 0.00 0.01 0.00
3.2: 0.20 0.06 0.01 0.00 0.03 0.01
3.4: 0.21 0.06 0.01 0.00 0.03 0.01
3.6: 0.28 0.08 0.01 0.00 0.04 0.01
3.8: 0.49 0.14 0.01 0.00 0.09 0.03
4.0: 0.72 0.20 0.01 0.01 0.14 0.03
4.2: 0.58 0.16 0.02 0.01 0.11 0.03
4.4: 0.40 0.10 0.02 0.01 0.07 0.02
4.6: 0.25 0.05 0.02 0.00 0.03 0.01
4.8: 0.24 0.01 0.02 0.01 0.02 0.01
5.0: 0.37 0.02 0.04 0.01 0.03 0.02
5.2: 0.40 0.01 0.05 0.01 0.03 0.02
5.4: 0.41 0.01 0.05 0.01 0.03 0.03
5.6: 0.54 0.01 0.06 0.01 0.04 0.04
5.8: 0.76 0.01 0.10 0.01 0.06 0.06
6.0: 0.75 0.01 0.09 0.01 0.06 0.06
6.2: 0.79 0.01 0.09 0.01 0.06 0.06
6.4: 0.75 0.02 0.09 0.01 0.06 0.06
6.6: 0.74 0.01 0.09 0.01 0.06 0.06
6.8: 0.81 0.01 0.12 0.01 0.06 0.08
7.0: 0.76 0.00 0.12 0.01 0.05 0.08
7.2: 0.88 0.00 0.12 0.01 0.06 0.10

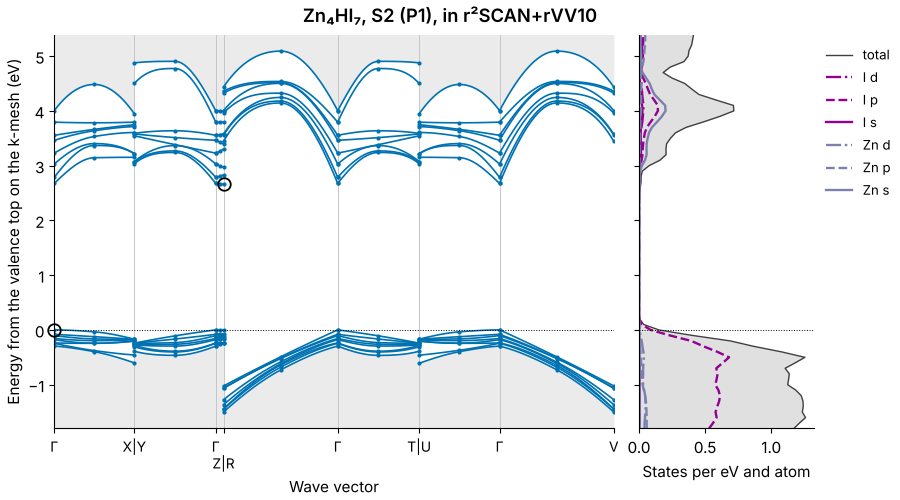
Bands and density of states of S2, in its cell of 24 atoms. The gap is 2.66 eV and direct to within 0.005 eV. The valence top lies at Γ with most weight on I p, and the conduction bottom at Z with most on Zn s. Dots are calculated levels and lines join them in order of energy; only 16 bands round the valence top were kept, and any others lie in the grey areas. Rings mark the band edges.

S24, an ordered state, has 24 atoms in the cell that was calculated.
Relaxed:
C2/c; a 10.239, b 12.919, c 13.013, α 90.0, β 92.4, γ 90.0
Zn 8f 0.597 0.824 0.346
Zn 8f 0.157 0.904 0.655
H 4e 0.500 0.866 0.250
I 8f 0.534 0.284 0.521
I 8f 0.314 0.984 0.048
I 4e 0.500 0.527 0.750
I 8f 0.708 0.788 0.717
Zn has 4 H/I at 1.66–2.63 Å.
By those neighbours, the Zn polyhedra share corners with one another and form sheets. All the bonds between cations and anions together form sheets.
Volume 35.83 Å³/atom. Energy +1.8 meV/atom above DFT's lowest, where the learned potential had +3.2 above its own lowest of these.
On the final k-mesh, 3×3×2, the largest force is 0.016 eV/Å.
The gap is 3.47 eV, and direct.
The valence top lies at Γ, and is 91% I p and 6% Zn d. Its inverse masses along x, y and z are 1.33, 0.85 and 0.64 per electron mass.
The conduction bottom lies at Γ, and is 50% Zn s, 21% I s, 20% I p and 5% I d. Its inverse masses along x, y and z are 2.93, 2.66 and 1.21 per electron mass.
The relaxation and the bands in r²SCAN+rVV10 took 1467 s on 60 CPU cores (Intel(R) Xeon(R) Processor).
In our DFT code, on that code's own k-mesh, r²SCAN without rVV10 gives a gap of 3.52 eV and the hybrid with 24.5% exact exchange 5.11 eV. That share is 1/ε∞, with ε∞ = 4.07 from r²SCAN's linear response for S7, since this one's own ε∞ wasn't calculated. Adding the shift gives 5.06 eV.

S25, an ordered state, has 24 atoms in the cell that was calculated.
Relaxed:
P1; a 4.212, b 4.281, c 44.704, α 90.0, β 90.5, γ 90.0
Zn 0.555 0.816 0.632
Zn 0.579 0.820 0.903
Zn 0.064 0.318 0.767
Zn 0.018 0.683 0.051
Zn 0.023 0.183 0.089
Zn 0.053 0.315 0.359
Zn 0.039 0.317 0.222
Zn 0.554 0.813 0.495
H 0.022 0.304 0.053
H 0.022 0.804 0.086
I 0.567 0.318 0.802
I 0.556 0.313 0.530
I 0.060 0.818 0.732
I 0.516 0.838 0.019
I 0.076 0.819 0.868
I 0.557 0.316 0.667
I 0.052 0.815 0.597
I 0.582 0.320 0.938
I 0.542 0.316 0.257
I 0.036 0.817 0.187
I 0.051 0.813 0.460
I 0.555 0.316 0.394
I 0.526 0.340 0.120
I 0.049 0.815 0.324
Zn has 4 H/I at 1.63–2.65 Å (uncounted ones from 2.66).
By those neighbours, the Zn polyhedra share corners with one another and form sheets. All the bonds between cations and anions together form sheets.
Volume 33.58 Å³/atom. Energy +3.4 meV/atom above DFT's lowest, where the learned potential had +3.2 above its own lowest of these.
On the final k-mesh, 6×6×1, the largest force is 0.030 eV/Å.
The gap is 2.66 eV, and direct to within rounding.
The valence top lies at Γ, and is 95% I p and 5% Zn d. Its inverse masses along x, y and z are 2.23, 0.04 and 0.01 per electron mass.
The conduction bottom lies at X, and is 53% Zn s, 21% I s, 19% I p and 4% I d. Its inverse masses along x, y and z are 3.91, 4.03 and 0.88 per electron mass.
The relaxation and the bands in r²SCAN+rVV10 took 1284 s on 60 CPU cores (AMD EPYC), not counting earlier runs of it.
In our DFT code, on that code's own k-mesh, r²SCAN without rVV10 gives a gap of 2.73 eV and the hybrid with 23.9% exact exchange 4.24 eV. That share is 1/ε∞, with ε∞ = 4.19 from r²SCAN's linear response for this state. Adding the shift gives 4.18 eV.

S3, an ordered state, has 24 atoms in the cell that was calculated.
Its relaxation, from the learned potential's structure, with the volume in Å³/atom, the pressure in GPa, the largest force in eV/Å and the energy in meV/atom above the last step's:
33.148 +0.22 0.060 +0.29
33.814 -0.13 0.069 +0.20
33.534 -0.04 0.009 -0.09
33.239 +0.11 0.017 0.00
Relaxed:
C2; a 14.021, b 5.163, c 22.586, α 90.0, β 102.6, γ 90.0
Zn 4c 0.193 0.952 0.933
Zn 4c 0.190 0.886 0.700
Zn 4c 0.159 0.364 0.833
Zn 4c 0.230 0.388 0.567
H 4c 0.221 0.158 0.883
I 4c 0.292 0.642 0.795
I 4c 0.092 0.639 0.604
I 4c 0.328 0.140 0.662
I 4c 0.053 0.142 0.737
I 4c 0.649 0.670 0.028
I 4c 0.043 0.657 0.882
I 4c 0.132 0.139 0.471
Zn has 4 H/I at 1.65–2.64 Å.
By those neighbours, the Zn polyhedra share corners with one another and form sheets. All the bonds between cations and anions together form sheets.

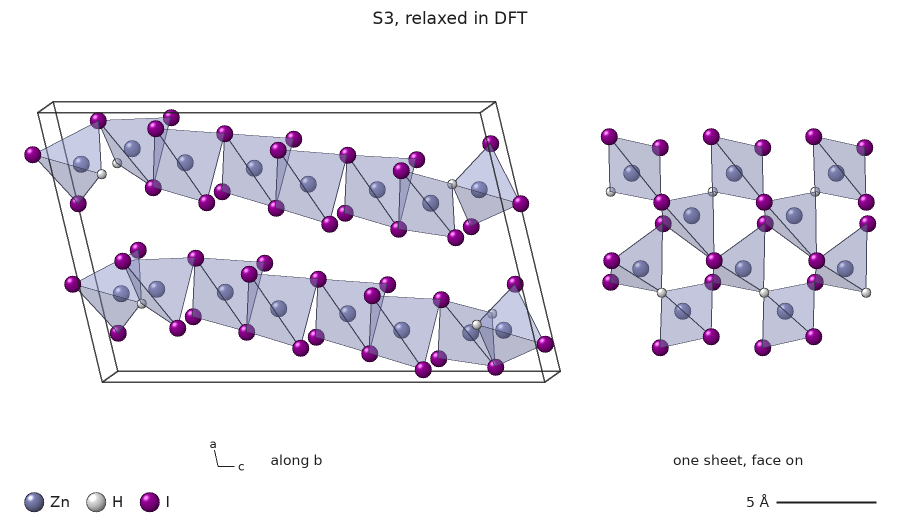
S3, relaxed in DFT, seen along b (left) and as one sheet, face on (right), with its conventional cell outlined. Polyhedra are drawn round Zn.

Volume 33.24 Å³/atom. Energy 0.0 meV/atom above DFT's lowest, where the learned potential had +1.1 above its own lowest of these.
On the final k-mesh, 5×4×1, the largest force is 0.019 eV/Å.
The gap is 3.25 eV, and direct.
The valence top lies at A, and is 95% I p and 5% Zn d. Its inverse masses along x, y and z are 0.49, 0.33 and 0.10 per electron mass.
The conduction bottom lies at A, and is 57% Zn s, 27% I p and 12% I d. Its inverse masses along x, y and z are 2.42, 2.34 and 2.30 per electron mass.
The relaxation and the bands in r²SCAN+rVV10 took 20.32 CPU core-hours.
In our DFT code, on that code's own k-mesh, r²SCAN without rVV10 gives a gap of 3.41 eV and the hybrid with 23.9% exact exchange 4.95 eV. That share is 1/ε∞, with ε∞ = 4.18 from r²SCAN's linear response for this state. Adding the shift gives 4.80 eV.
The r²SCAN and hybrid runs together took 4.18 CPU core-hours.
The bands nearest the valence top, in eV from it:
Γ: -0.30 -0.26 -0.04 0.00 3.36 3.65 3.70 4.33
C: -0.32 -0.30 -0.14 -0.13 3.67 3.69 3.95 4.03
C_2: -0.32 -0.30 -0.14 -0.13 3.67 3.69 3.95 4.03
Y_2: -0.42 -0.42 -0.31 -0.18 3.32 3.49 3.60 4.04
M_2: -0.40 -0.34 -0.31 -0.19 3.27 3.50 3.73 3.90
D: -0.34 -0.27 -0.12 -0.11 3.66 3.68 3.94 4.11
D_2: -0.34 -0.27 -0.12 -0.11 3.66 3.68 3.94 4.11
A: -0.27 -0.25 -0.05 0.00 3.26 3.67 4.05 4.06
L_2: -0.40 -0.30 -0.11 -0.07 3.29 3.73 4.00 4.17
V_2: -0.28 -0.24 -0.17 -0.10 3.37 3.72 3.81 4.26
0.5 of the way from Γ to C: -0.36 -0.33 -0.07 -0.05 3.51 3.66 4.02 4.02
0.5 of the way from C_2 to Y_2: -0.41 -0.31 -0.19 -0.18 3.54 3.66 3.71 3.99
0.5 of the way from Y_2 to Γ: -0.38 -0.34 -0.15 -0.08 3.55 3.61 3.75 3.89
0.5 of the way from Γ to M_2: -0.34 -0.31 -0.15 -0.09 3.51 3.60 3.81 3.93
0.5 of the way from M_2 to D: -0.38 -0.36 -0.18 -0.18 3.53 3.63 3.80 3.98
0.5 of the way from D_2 to A: -0.27 -0.25 -0.12 -0.07 3.50 3.69 3.97 4.01
0.5 of the way from A to Γ: -0.28 -0.26 -0.04 0.00 3.30 3.66 3.82 4.26
0.5 of the way from L_2 to Γ: -0.38 -0.25 -0.08 -0.07 3.48 3.70 3.92 4.04
0.5 of the way from Γ to V_2: -0.35 -0.27 -0.08 -0.06 3.50 3.67 3.93 4.04
The density of states per eV and atom, smeared by 0.1 eV, against the energy in eV from the valence top. An orbital's share counts only what lies in the atoms' spheres. Energies with no states are left out. Columns: total, H s, Zn s, Zn p, Zn d, I p, I d.
-7.2: 0.21 0.02 0.01 0.00 0.15 0.00 0.00
-7.0: 0.59 0.06 0.02 0.01 0.43 0.00 0.00
-6.8: 0.03 0.00 0.00 0.00 0.02 0.00 0.00
-6.6: 0.49 0.00 0.00 0.00 0.45 0.01 0.00
-6.4: 5.40 0.00 0.01 0.00 5.01 0.11 0.01
-6.2: 8.27 0.00 0.01 0.00 7.83 0.08 0.01
-6.0: 1.69 0.00 0.00 0.00 1.62 0.01 0.00
-5.8: 0.02 0.00 0.00 0.00 0.02 0.00 0.00
-5.2: 0.13 0.01 0.03 0.00 0.02 0.02 0.00
-5.0: 0.38 0.02 0.08 0.00 0.07 0.06 0.00
-4.8: 0.27 0.01 0.05 0.00 0.05 0.04 0.00
-4.6: 0.22 0.00 0.04 0.00 0.02 0.05 0.00
-4.4: 0.43 0.00 0.08 0.00 0.02 0.12 0.00
-4.2: 0.41 0.00 0.08 0.00 0.02 0.12 0.00
-4.0: 0.39 0.00 0.07 0.00 0.01 0.12 0.00
-3.8: 0.51 0.00 0.09 0.01 0.02 0.16 0.00
-3.6: 0.43 0.00 0.07 0.01 0.01 0.14 0.00
-3.4: 0.13 0.00 0.02 0.00 0.00 0.04 0.00
-3.2: 0.08 0.00 0.01 0.00 0.00 0.03 0.00
-3.0: 0.35 0.00 0.00 0.02 0.01 0.13 0.00
-2.8: 0.64 0.00 0.00 0.04 0.02 0.25 0.00
-2.6: 0.93 0.01 0.01 0.05 0.03 0.37 0.00
-2.4: 0.75 0.01 0.00 0.04 0.02 0.30 0.00
-2.2: 0.72 0.01 0.01 0.04 0.03 0.30 0.00
-2.0: 0.86 0.01 0.01 0.04 0.03 0.36 0.00
-1.8: 1.07 0.01 0.01 0.05 0.04 0.48 0.00
-1.6: 1.19 0.01 0.01 0.05 0.05 0.55 0.00
-1.4: 1.34 0.01 0.01 0.06 0.05 0.64 0.00
-1.2: 1.42 0.01 0.00 0.06 0.06 0.70 0.00
-1.0: 1.23 0.01 0.00 0.04 0.05 0.61 0.00
-0.8: 1.17 0.01 0.00 0.03 0.04 0.61 0.00
-0.6: 1.19 0.01 0.00 0.02 0.04 0.64 0.00
-0.4: 0.91 0.00 0.00 0.01 0.02 0.50 0.00
-0.2: 0.80 0.00 0.00 0.00 0.02 0.46 0.00
0.0: 0.36 0.00 0.00 0.00 0.01 0.21 0.00
0.2: 0.01 0.00 0.00 0.00 0.00 0.01 0.00
3.2: 0.03 0.00 0.01 0.00 0.00 0.00 0.00
3.4: 0.21 0.00 0.07 0.00 0.00 0.03 0.01
3.6: 0.46 0.00 0.14 0.01 0.00 0.07 0.02
3.8: 0.47 0.00 0.14 0.01 0.00 0.08 0.02
4.0: 0.44 0.00 0.12 0.01 0.00 0.08 0.02
4.2: 0.60 0.00 0.16 0.01 0.00 0.12 0.03
4.4: 0.39 0.00 0.10 0.01 0.00 0.08 0.02
4.6: 0.19 0.00 0.03 0.01 0.00 0.02 0.01
4.8: 0.35 0.00 0.05 0.03 0.00 0.04 0.02
5.0: 0.44 0.01 0.05 0.04 0.01 0.05 0.03
5.2: 0.39 0.00 0.03 0.04 0.01 0.04 0.03
5.4: 0.52 0.00 0.01 0.06 0.01 0.04 0.04
5.6: 0.72 0.00 0.02 0.09 0.01 0.06 0.05
5.8: 0.70 0.00 0.01 0.09 0.01 0.06 0.05
6.0: 0.87 0.00 0.01 0.11 0.02 0.07 0.07

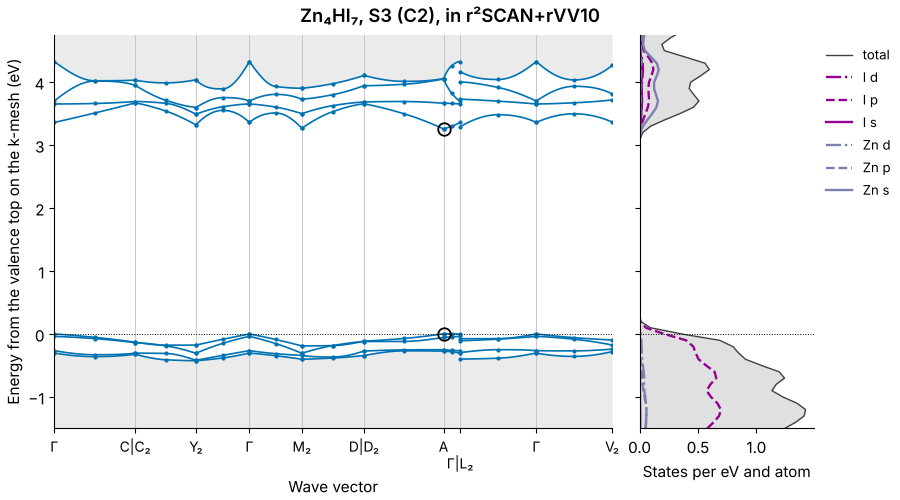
Bands and density of states of S3, in its cell of 24 atoms. The gap is 3.25 eV and direct. The valence top lies at A with most weight on I p, and the conduction bottom at A with most on Zn s. Dots are calculated levels and lines join them in order of energy; only 8 bands round the valence top were kept, and any others lie in the grey areas. Rings mark the band edges.

S311, an ordered state, has 24 atoms in the cell that was calculated.
Relaxed:
Pm; a 8.320, b 8.351, c 12.346, α 90.0, β 93.7, γ 90.0
Zn 2c 0.528 0.247 0.103
Zn 1a 0.258 0.000 0.870
Zn 2c 0.025 0.725 0.428
Zn 1a 0.751 0.000 0.863
Zn 1b 0.180 0.500 0.595
Zn 1b 0.718 0.500 0.611
H 2c 0.162 0.329 0.526
I 1b 0.030 0.500 0.277
I 1a 0.998 0.000 0.738
I 2c 0.251 0.254 0.993
I 2c 0.732 0.757 0.492
I 1b 0.973 0.500 0.746
I 1a 0.113 0.000 0.343
I 1a 0.487 0.000 0.735
I 1a 0.569 0.000 0.231
I 1b 0.454 0.500 0.715
I 2c 0.770 0.260 0.980
I 1b 0.531 0.500 0.230
Zn has 4 H/I at 1.66–2.65 Å.
By those neighbours, the Zn polyhedra share corners with one another and form sheets. All the bonds between cations and anions together form sheets.
Volume 35.67 Å³/atom. Energy +12.9 meV/atom above DFT's lowest, where the learned potential had +12.8 above its own lowest of these.
On the final k-mesh, 3×3×2, the largest force is 0.021 eV/Å.
The gap is 3.12 eV, and the smallest direct one 3.16 eV.
The valence top lies at Y_2, and is 95% I p and 4% Zn d. Its inverse masses along x, y and z are 0.16, 2.25 and 0.26 per electron mass.
The conduction bottom lies at Γ, and is 56% Zn s, 21% I p, 13% I s, 4% I d and 3% Zn p. Its inverse masses along x, y and z are 1.02, 3.32 and -0.30 per electron mass.
The relaxation and the bands in r²SCAN+rVV10 took 15.13 CPU core-hours.
In our DFT code, on that code's own k-mesh, r²SCAN without rVV10 gives a gap of 3.16 eV and the hybrid with 23.9% exact exchange 4.73 eV. That share is 1/ε∞, with ε∞ = 4.18 from r²SCAN's linear response for S3, since this one's own ε∞ wasn't calculated. Adding the shift gives 4.68 eV.
The r²SCAN and hybrid runs together took 3.11 CPU core-hours.

S4, an ordered state, has 24 atoms in the cell that was calculated.
Its relaxation, from the learned potential's structure, with the volume in Å³/atom, the pressure in GPa, the largest force in eV/Å and the energy in meV/atom above the last step's:
32.967 +0.13 0.078 +0.50
33.630 -0.11 0.083 +0.23
33.483 0.00 0.009 0.00
Relaxed:
P1; a 5.350, b 7.574, c 21.395, α 90.6, β 97.2, γ 110.6
Zn 0.204 0.361 0.108
Zn 0.659 0.565 0.774
Zn 0.091 0.539 0.875
Zn 0.732 0.512 0.976
Zn 0.148 0.715 0.642
Zn 0.689 0.199 0.242
Zn 0.177 0.039 0.375
Zn 0.662 0.879 0.508
H 0.941 0.650 0.825
H 0.881 0.428 0.925
I 0.508 0.851 0.742
I 0.758 0.420 0.673
I 0.256 0.297 0.816
I 0.556 0.780 0.934
I 0.078 0.656 0.077
I 0.327 0.226 0.007
I 0.565 0.493 0.208
I 0.819 0.067 0.142
I 0.053 0.333 0.341
I 0.307 0.905 0.276
I 0.540 0.173 0.474
I 0.794 0.746 0.409
I 0.024 0.010 0.608
I 0.279 0.585 0.542
Zn has 4 H/I at 1.66–2.66 Å.
By those neighbours, the Zn polyhedra share corners with one another and form sheets. All the bonds between cations and anions together form sheets.

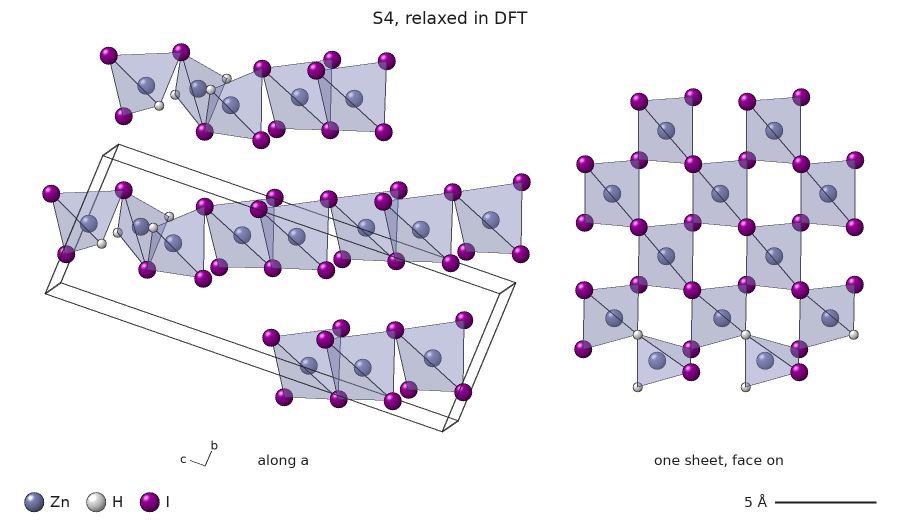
S4, relaxed in DFT, seen along a (left) and as one sheet, face on (right), with its conventional cell outlined. Polyhedra are drawn round Zn.

Volume 33.48 Å³/atom. Energy +0.7 meV/atom above DFT's lowest, where the learned potential had +1.3 above its own lowest of these.
On the final k-mesh, 5×4×1, the largest force is 0.018 eV/Å.
The gap is 3.13 eV, and the smallest direct one 3.15 eV.
The valence top lies at X, and is 94% I p and 5% Zn d. Its inverse masses along x, y and z are 0.25, 0.69 and 0.33 per electron mass.
The conduction bottom lies at V, and is 52% Zn s, 21% I p, 20% I s and 4% I d. Its inverse masses along x, y and z are 1.22, 1.94 and 1.35 per electron mass.
The relaxation and the bands in r²SCAN+rVV10 took 653 s on 60 CPU cores (Intel(R) Xeon(R) Processor).
In our DFT code, on that code's own k-mesh, r²SCAN without rVV10 gives a gap of 3.22 eV and the hybrid with 24.5% exact exchange 4.79 eV. That share is 1/ε∞, with ε∞ = 4.07 from r²SCAN's linear response for S7, since this one's own ε∞ wasn't calculated. Adding the shift gives 4.70 eV.
The bands nearest the valence top, in eV from it:
Γ: -0.75 -0.55 -0.52 -0.36 -0.33 -0.22 -0.04 0.00 3.17 3.53 3.71 4.19 4.28 4.29 4.39 4.58
X: -0.62 -0.58 -0.52 -0.40 -0.25 -0.24 -0.13 0.01 3.16 3.51 3.90 3.95 4.29 4.33 4.45 4.56
Y: -0.78 -0.77 -0.63 -0.61 -0.44 -0.38 -0.29 -0.24 3.25 3.25 3.71 3.85 4.12 4.27 4.38 4.40
Z: -0.65 -0.58 -0.52 -0.45 -0.40 -0.34 -0.10 -0.07 3.21 3.81 3.89 4.22 4.34 4.39 4.60 5.04
R: -0.65 -0.58 -0.52 -0.45 -0.40 -0.34 -0.10 -0.07 3.21 3.81 3.89 4.22 4.34 4.39 4.60 5.04
T: -0.64 -0.59 -0.57 -0.55 -0.30 -0.24 -0.14 -0.10 3.31 3.56 4.07 4.25 4.30 4.40 4.58 5.04
U: -0.64 -0.59 -0.57 -0.55 -0.30 -0.23 -0.14 -0.10 3.31 3.56 4.08 4.25 4.29 4.40 4.58 5.04
V: -0.79 -0.76 -0.55 -0.51 -0.48 -0.44 -0.37 -0.19 3.14 3.49 3.51 3.90 4.15 4.31 4.32 4.37
0.5 of the way from Γ to X: -0.67 -0.56 -0.53 -0.39 -0.29 -0.23 -0.08 0.01 3.17 3.52 3.77 4.11 4.29 4.31 4.41 4.58
0.5 of the way from Y to Γ: -0.80 -0.73 -0.62 -0.53 -0.34 -0.29 -0.17 -0.12 3.36 3.64 3.68 3.75 4.14 4.20 4.44 4.58
0.5 of the way from Γ to Z: -0.74 -0.69 -0.54 -0.49 -0.39 -0.24 -0.10 -0.07 3.38 3.83 3.94 3.99 4.11 4.18 4.26 5.17
0.5 of the way from R to Γ: -0.75 -0.69 -0.55 -0.49 -0.40 -0.23 -0.10 -0.07 3.38 3.83 3.94 4.00 4.11 4.18 4.26 5.16
0.5 of the way from Γ to T: -0.76 -0.68 -0.58 -0.51 -0.34 -0.26 -0.12 -0.05 3.39 3.83 3.94 4.00 4.08 4.19 4.26 5.15
0.5 of the way from U to Γ: -0.76 -0.67 -0.57 -0.51 -0.34 -0.26 -0.12 -0.05 3.39 3.83 3.94 4.00 4.08 4.19 4.26 5.16
0.5 of the way from Γ to V: -0.80 -0.70 -0.62 -0.55 -0.32 -0.26 -0.20 -0.12 3.37 3.59 3.69 3.79 4.14 4.22 4.41 4.62
The density of states per eV and atom, smeared by 0.1 eV, against the energy in eV from the valence top. An orbital's share counts only what lies in the atoms' spheres. Energies with no states are left out. Columns: total, H s, Zn s, Zn p, Zn d, I p, I d.
-7.2: 0.31 0.03 0.01 0.01 0.22 0.00 0.00
-7.0: 0.50 0.05 0.02 0.01 0.36 0.00 0.00
-6.8: 0.03 0.00 0.00 0.00 0.02 0.00 0.00
-6.6: 1.14 0.00 0.00 0.00 1.05 0.03 0.00
-6.4: 6.79 0.00 0.01 0.00 6.32 0.12 0.01
-6.2: 7.09 0.00 0.00 0.00 6.74 0.05 0.00
-6.0: 0.81 0.00 0.00 0.00 0.78 0.00 0.00
-5.8: 0.01 0.00 0.00 0.00 0.01 0.00 0.00
-5.6: 0.04 0.00 0.01 0.00 0.01 0.00 0.00
-5.4: 0.14 0.01 0.03 0.00 0.04 0.01 0.00
-5.2: 0.16 0.01 0.03 0.00 0.04 0.02 0.00
-5.0: 0.07 0.00 0.01 0.00 0.02 0.01 0.00
-4.8: 0.07 0.00 0.01 0.00 0.01 0.02 0.00
-4.6: 0.45 0.00 0.09 0.00 0.03 0.12 0.00
-4.4: 0.61 0.01 0.12 0.01 0.03 0.17 0.00
-4.2: 0.48 0.00 0.09 0.01 0.02 0.13 0.00
-4.0: 0.40 0.00 0.07 0.00 0.01 0.12 0.00
-3.8: 0.34 0.00 0.06 0.00 0.01 0.10 0.00
-3.6: 0.35 0.00 0.05 0.01 0.01 0.11 0.00
-3.4: 0.20 0.00 0.03 0.00 0.01 0.06 0.00
-3.2: 0.10 0.00 0.00 0.00 0.00 0.04 0.00
-3.0: 0.36 0.00 0.00 0.02 0.01 0.14 0.00
-2.8: 0.67 0.01 0.00 0.04 0.02 0.26 0.00
-2.6: 0.92 0.01 0.01 0.05 0.03 0.37 0.00
-2.4: 0.72 0.01 0.00 0.04 0.02 0.29 0.00
-2.2: 0.77 0.01 0.01 0.04 0.03 0.32 0.00
-2.0: 0.98 0.01 0.01 0.05 0.04 0.42 0.00
-1.8: 1.06 0.01 0.01 0.05 0.04 0.47 0.00
-1.6: 1.27 0.01 0.01 0.06 0.05 0.59 0.00
-1.4: 1.39 0.01 0.01 0.06 0.06 0.66 0.00
-1.2: 1.47 0.01 0.00 0.06 0.06 0.72 0.00
-1.0: 1.18 0.01 0.00 0.04 0.04 0.59 0.00
-0.8: 1.21 0.01 0.00 0.02 0.04 0.64 0.00
-0.6: 0.99 0.00 0.00 0.01 0.03 0.54 0.00
-0.4: 0.76 0.00 0.00 0.01 0.02 0.43 0.00
-0.2: 0.79 0.00 0.00 0.00 0.02 0.46 0.00
0.0: 0.36 0.00 0.00 0.00 0.01 0.21 0.00
0.2: 0.01 0.00 0.00 0.00 0.00 0.01 0.00
3.0: 0.01 0.00 0.00 0.00 0.00 0.00 0.00
3.2: 0.10 0.00 0.03 0.00 0.00 0.01 0.00
3.4: 0.29 0.00 0.09 0.01 0.00 0.04 0.01
3.6: 0.34 0.00 0.10 0.01 0.00 0.05 0.01
3.8: 0.45 0.00 0.12 0.01 0.00 0.07 0.02
4.0: 0.58 0.00 0.16 0.01 0.00 0.11 0.03
4.2: 0.71 0.00 0.20 0.02 0.00 0.14 0.04
4.4: 0.38 0.00 0.10 0.01 0.00 0.08 0.02
4.6: 0.20 0.00 0.04 0.01 0.00 0.03 0.01
4.8: 0.28 0.00 0.02 0.03 0.01 0.02 0.02
5.0: 0.40 0.00 0.03 0.04 0.01 0.03 0.02
5.2: 0.41 0.00 0.02 0.04 0.01 0.03 0.03
5.4: 0.50 0.00 0.02 0.06 0.01 0.04 0.03
5.6: 0.59 0.00 0.01 0.07 0.01 0.05 0.04
5.8: 0.83 0.00 0.01 0.10 0.01 0.07 0.06
6.0: 0.77 0.00 0.01 0.09 0.01 0.06 0.06
6.2: 0.75 0.00 0.01 0.09 0.01 0.06 0.06
6.4: 0.80 0.00 0.01 0.10 0.01 0.07 0.07
6.6: 0.77 0.00 0.01 0.09 0.01 0.07 0.07
6.8: 0.63 0.00 0.01 0.08 0.01 0.05 0.06
7.0: 0.63 0.00 0.00 0.08 0.01 0.04 0.07
7.2: 0.74 0.00 0.00 0.09 0.01 0.05 0.08
7.4: 0.83 0.00 0.01 0.09 0.01 0.05 0.09
7.6: 0.84 0.00 0.01 0.07 0.02 0.05 0.10

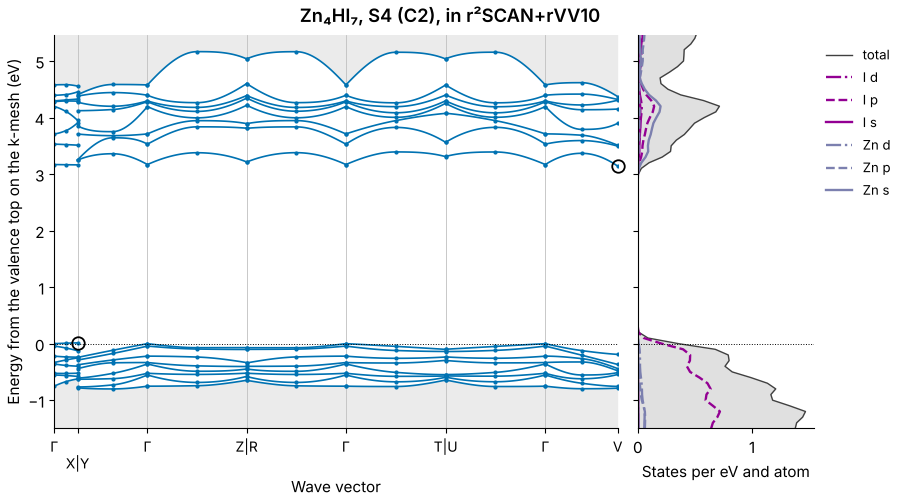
Bands and density of states of S4, in its cell of 24 atoms. The gap is 3.13 eV and indirect. The valence top lies at X with most weight on I p, and the conduction bottom at V with most on Zn s. Dots are calculated levels and lines join them in order of energy; only 16 bands round the valence top were kept, and any others lie in the grey areas. Rings mark the band edges.

S447, an ordered state, has 24 atoms in the cell that was calculated.
Relaxed:
P1; a 8.198, b 8.334, c 14.480, α 76.2, β 82.8, γ 62.6
Zn 0.658 0.408 0.999
Zn 0.533 0.428 0.452
Zn 0.159 0.402 0.999
Zn 0.813 0.710 0.460
Zn 0.840 0.094 0.862
Zn 0.188 0.795 0.401
Zn 0.468 0.076 0.409
Zn 0.341 0.088 0.862
H 0.408 0.653 0.418
H 0.593 0.851 0.443
I 0.362 0.245 0.555
I 0.827 0.548 0.072
I 0.639 0.259 0.307
I 0.172 0.948 0.788
I 0.191 0.111 0.320
I 0.679 0.938 0.797
I 0.811 0.393 0.540
I 0.321 0.557 0.064
I 0.825 0.047 0.048
I 0.979 0.821 0.556
I 0.672 0.456 0.813
I 0.327 0.040 0.047
I 0.174 0.449 0.813
I 0.022 0.683 0.304
Zn has 4 H/I at 1.65–2.65 Å.
By those neighbours, the Zn polyhedra share corners and edges with one another and form chains and sheets. All the bonds between cations and anions together form chains and sheets.
Volume 35.53 Å³/atom. Energy +15.6 meV/atom above DFT's lowest, where the learned potential had +14.3 above its own lowest of these.
On the final k-mesh, 3×3×2, the largest force is 0.026 eV/Å.
The gap is 3.16 eV, and direct to within 0.005 eV.
The valence top lies at Γ, and is 94% I p and 6% Zn d. Its inverse masses along x, y and z are 3.14, -0.12 and 0.03 per electron mass.
The conduction bottom lies at Γ, and is 56% Zn s, 24% I p, 9% I s and 8% I d. Its inverse masses along x, y and z are 2.69, 1.28 and -0.01 per electron mass.
The relaxation and the bands in r²SCAN+rVV10 took 39.85 CPU core-hours.
In our DFT code, on that code's own k-mesh, r²SCAN without rVV10 gives a gap of 3.21 eV and the hybrid with 26.1% exact exchange 4.92 eV. That share is 1/ε∞, with ε∞ = 3.83 from r²SCAN's linear response for this state. Adding the shift gives 4.87 eV.
The r²SCAN and hybrid runs together took 1.66 CPU core-hours.

S5, an ordered state, has 24 atoms in the cell that was calculated.
Its relaxation, from the learned potential's structure, with the volume in Å³/atom, the pressure in GPa, the largest force in eV/Å and the energy in meV/atom above the last step's:
33.113 +0.12 0.069 +0.38
33.779 -0.12 0.068 +0.28
33.529 -0.02 0.014 0.00
Relaxed:
P1; a 5.195, b 7.482, c 22.206, α 84.1, β 90.0, γ 69.7
Zn 0.197 0.735 0.079
Zn 0.379 0.501 0.313
Zn 0.800 0.702 0.179
Zn 0.999 0.301 0.447
Zn 0.429 0.268 0.546
Zn 0.336 0.500 0.813
Zn 0.897 0.376 0.680
Zn 0.772 0.625 0.946
H 0.042 0.628 0.129
H 0.169 0.374 0.496
I 0.675 0.397 0.218
I 0.570 0.605 0.408
I 0.277 0.189 0.351
I 0.966 0.813 0.274
I 0.886 0.912 0.983
I 0.367 0.982 0.129
I 0.613 0.456 0.041
I 0.731 0.213 0.775
I 0.445 0.788 0.851
I 0.169 0.338 0.908
I 0.007 0.663 0.718
I 0.568 0.545 0.585
I 0.845 0.021 0.497
I 0.295 0.090 0.642
Zn has 4 H/I at 1.66–2.64 Å.
By those neighbours, the Zn polyhedra share corners with one another and form sheets. All the bonds between cations and anions together form sheets.

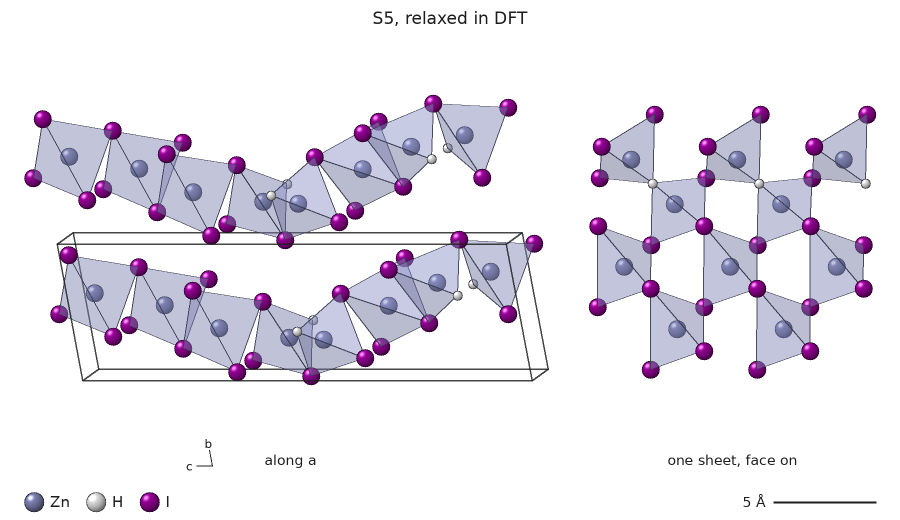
S5, relaxed in DFT, seen along a (left) and as one sheet, face on (right), with its conventional cell outlined. Polyhedra are drawn round Zn.

Volume 33.53 Å³/atom. Energy +0.3 meV/atom above DFT's lowest, where the learned potential had +1.5 above its own lowest of these.
On the final k-mesh, 5×4×1, the largest force is 0.027 eV/Å.
The gap is 3.34 eV, and the smallest direct one 3.37 eV.
The valence top lies at Γ, and is 93% I p and 5% Zn d. Its inverse masses along x, y and z are 0.61, 0.44 and 1.16 per electron mass.
The conduction bottom lies at Z, and is 58% Zn s, 27% I p and 10% I d. Its inverse masses along x, y and z are 0.70, 1.53 and 1.29 per electron mass.
The relaxation and the bands in r²SCAN+rVV10 took 668 s on 60 CPU cores (Intel(R) Xeon(R) Processor).
In our DFT code, on that code's own k-mesh, r²SCAN without rVV10 gives a gap of 3.42 eV and the hybrid with 24.5% exact exchange 5.00 eV. That share is 1/ε∞, with ε∞ = 4.07 from r²SCAN's linear response for S7, since this one's own ε∞ wasn't calculated. Adding the shift gives 4.92 eV.
The bands nearest the valence top, in eV from it:
Γ: -0.54 -0.45 -0.37 -0.34 -0.25 -0.19 -0.02 0.00 3.38 3.60 3.84 4.30 4.32 4.38 4.49 4.83
X: -0.63 -0.54 -0.49 -0.46 -0.25 -0.18 -0.12 -0.08 3.45 3.62 3.97 4.21 4.42 4.48 4.94 5.02
Y: -0.54 -0.42 -0.35 -0.35 -0.25 -0.15 -0.05 -0.02 3.38 3.53 4.01 4.14 4.39 4.50 4.50 4.56
Z: -0.70 -0.67 -0.44 -0.44 -0.36 -0.36 -0.28 -0.15 3.34 3.61 3.67 4.06 4.18 4.30 4.37 4.54
R_2: -0.60 -0.51 -0.47 -0.38 -0.32 -0.31 -0.08 -0.04 3.39 3.65 3.99 4.33 4.37 4.39 4.97 5.00
T_2: -0.64 -0.61 -0.55 -0.44 -0.36 -0.29 -0.26 -0.18 3.42 3.46 3.83 3.90 4.29 4.29 4.42 4.52
U_2: -0.63 -0.55 -0.49 -0.46 -0.25 -0.18 -0.12 -0.08 3.45 3.62 3.97 4.21 4.42 4.48 4.94 5.03
V_2: -0.60 -0.51 -0.47 -0.38 -0.32 -0.31 -0.08 -0.03 3.40 3.65 3.99 4.33 4.37 4.40 4.97 5.00
0.5 of the way from Γ to X: -0.58 -0.55 -0.48 -0.40 -0.29 -0.21 -0.08 -0.03 3.56 3.64 3.92 4.10 4.20 4.30 4.91 5.18
0.5 of the way from Y to Γ: -0.54 -0.43 -0.36 -0.35 -0.25 -0.17 -0.02 -0.02 3.38 3.56 3.91 4.23 4.36 4.42 4.49 4.70
0.5 of the way from Γ to Z: -0.69 -0.65 -0.41 -0.39 -0.33 -0.29 -0.13 -0.07 3.50 3.71 3.81 4.03 4.17 4.32 4.36 4.66
0.5 of the way from R_2 to Γ: -0.60 -0.56 -0.47 -0.40 -0.28 -0.19 -0.09 -0.04 3.55 3.65 3.98 4.02 4.23 4.31 4.93 5.16
0.5 of the way from Γ to T_2: -0.69 -0.62 -0.49 -0.40 -0.30 -0.26 -0.14 -0.09 3.53 3.70 3.80 4.01 4.19 4.34 4.38 4.63
0.5 of the way from U_2 to Γ: -0.58 -0.55 -0.48 -0.40 -0.29 -0.21 -0.08 -0.03 3.56 3.64 3.92 4.10 4.20 4.30 4.91 5.18
0.5 of the way from Γ to V_2: -0.61 -0.56 -0.46 -0.40 -0.28 -0.19 -0.09 -0.04 3.55 3.65 3.98 4.02 4.23 4.31 4.93 5.16
The density of states per eV and atom, smeared by 0.1 eV, against the energy in eV from the valence top. An orbital's share counts only what lies in the atoms' spheres. Energies with no states are left out. Columns: total, H s, Zn s, Zn p, Zn d, I p, I d.
-7.2: 0.06 0.01 0.00 0.00 0.05 0.00 0.00
-7.0: 0.65 0.06 0.02 0.01 0.48 0.00 0.00
-6.8: 0.13 0.01 0.00 0.00 0.09 0.00 0.00
-6.6: 0.19 0.00 0.00 0.00 0.17 0.00 0.00
-6.4: 3.96 0.00 0.01 0.00 3.66 0.09 0.01
-6.2: 8.55 0.00 0.01 0.00 8.07 0.10 0.01
-6.0: 3.06 0.00 0.00 0.00 2.93 0.02 0.00
-5.8: 0.07 0.00 0.00 0.00 0.07 0.00 0.00
-5.2: 0.03 0.00 0.01 0.00 0.00 0.00 0.00
-5.0: 0.44 0.02 0.09 0.01 0.08 0.07 0.00
-4.8: 0.34 0.02 0.07 0.00 0.06 0.05 0.00
-4.6: 0.06 0.00 0.01 0.00 0.01 0.01 0.00
-4.4: 0.39 0.00 0.08 0.00 0.02 0.11 0.00
-4.2: 0.44 0.00 0.08 0.00 0.02 0.13 0.00
-4.0: 0.55 0.00 0.10 0.00 0.02 0.16 0.00
-3.8: 0.37 0.00 0.06 0.01 0.01 0.12 0.00
-3.6: 0.43 0.00 0.07 0.01 0.01 0.14 0.00
-3.4: 0.26 0.00 0.04 0.00 0.01 0.08 0.00
-3.2: 0.05 0.00 0.01 0.00 0.00 0.02 0.00
-3.0: 0.24 0.00 0.00 0.01 0.00 0.09 0.00
-2.8: 0.49 0.00 0.00 0.03 0.01 0.19 0.00
-2.6: 1.02 0.01 0.01 0.06 0.03 0.40 0.00
-2.4: 0.70 0.00 0.00 0.04 0.02 0.28 0.00
-2.2: 0.79 0.01 0.01 0.05 0.03 0.32 0.00
-2.0: 0.83 0.01 0.01 0.04 0.03 0.35 0.00
-1.8: 1.01 0.01 0.01 0.05 0.04 0.44 0.00
-1.6: 1.21 0.01 0.01 0.05 0.05 0.55 0.00
-1.4: 1.29 0.01 0.01 0.05 0.05 0.60 0.00
-1.2: 1.49 0.01 0.00 0.06 0.06 0.73 0.00
-1.0: 1.20 0.01 0.00 0.04 0.05 0.60 0.00
-0.8: 1.21 0.01 0.00 0.03 0.04 0.62 0.00
-0.6: 1.16 0.01 0.00 0.02 0.04 0.62 0.00
-0.4: 0.97 0.00 0.00 0.01 0.03 0.54 0.00
-0.2: 0.92 0.00 0.00 0.01 0.02 0.53 0.00
0.0: 0.45 0.00 0.00 0.00 0.01 0.26 0.00
0.2: 0.02 0.00 0.00 0.00 0.00 0.01 0.00
3.2: 0.01 0.00 0.00 0.00 0.00 0.00 0.00
3.4: 0.17 0.00 0.05 0.00 0.00 0.02 0.01
3.6: 0.48 0.00 0.15 0.01 0.00 0.07 0.02
3.8: 0.39 0.00 0.12 0.01 0.00 0.06 0.02
4.0: 0.48 0.00 0.14 0.01 0.00 0.09 0.02
4.2: 0.61 0.00 0.17 0.01 0.00 0.12 0.03
4.4: 0.42 0.00 0.11 0.01 0.00 0.08 0.02
4.6: 0.20 0.00 0.03 0.01 0.00 0.02 0.01
4.8: 0.29 0.00 0.04 0.02 0.00 0.03 0.02
5.0: 0.40 0.00 0.05 0.03 0.01 0.04 0.03
5.2: 0.45 0.00 0.03 0.05 0.01 0.04 0.03
5.4: 0.46 0.00 0.01 0.05 0.01 0.04 0.03
5.6: 0.66 0.00 0.01 0.08 0.01 0.05 0.05
5.8: 0.73 0.00 0.01 0.09 0.01 0.06 0.05
6.0: 0.78 0.00 0.01 0.10 0.01 0.06 0.06
6.2: 0.90 0.00 0.01 0.11 0.02 0.07 0.07
6.4: 0.78 0.00 0.01 0.10 0.01 0.07 0.07
6.6: 0.66 0.00 0.01 0.08 0.01 0.06 0.06
6.8: 0.74 0.00 0.01 0.09 0.01 0.06 0.07
7.0: 0.68 0.00 0.01 0.08 0.01 0.05 0.07
7.2: 0.55 0.00 0.00 0.06 0.01 0.03 0.06
7.4: 0.78 0.00 0.00 0.09 0.01 0.04 0.09
7.6: 0.80 0.00 0.00 0.08 0.01 0.05 0.09
7.8: 0.82 0.00 0.01 0.07 0.02 0.05 0.10

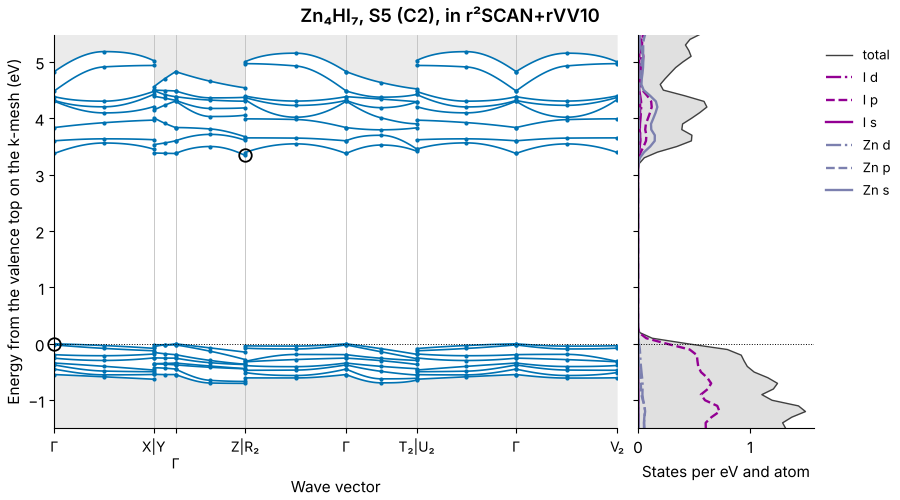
Bands and density of states of S5, in its cell of 24 atoms. The gap is 3.34 eV and indirect. The valence top lies at Γ with most weight on I p, and the conduction bottom at Z with most on Zn s. Dots are calculated levels and lines join them in order of energy; only 16 bands round the valence top were kept, and any others lie in the grey areas. Rings mark the band edges.

S56, an ordered state, has 24 atoms in the cell that was calculated.
Relaxed:
P1; a 5.214, b 7.370, c 22.519, α 91.5, β 96.0, γ 110.3
Zn 0.391 0.224 0.023
Zn 0.979 0.139 0.260
Zn 0.072 0.784 0.749
Zn 0.252 0.355 0.484
Zn 0.036 0.254 0.117
Zn 0.252 0.008 0.886
Zn 0.621 0.162 0.357
Zn 0.412 0.575 0.623
H 0.843 0.243 0.308
H 0.169 0.143 0.072
I 0.151 0.468 0.716
I 0.841 0.505 0.068
I 0.492 0.916 0.984
I 0.650 0.972 0.162
I 0.503 0.091 0.790
I 0.173 0.321 0.924
I 0.362 0.421 0.216
I 0.826 0.697 0.846
I 0.519 0.471 0.392
I 0.498 0.268 0.581
I 0.823 0.043 0.452
I 0.165 0.663 0.526
I 0.834 0.891 0.656
I 0.173 0.884 0.308
Zn has 4 H/I at 1.64–2.65 Å.
By those neighbours, the Zn polyhedra share corners and edges with one another and form sheets. All the bonds between cations and anions together form sheets.
Volume 33.54 Å³/atom. Energy +4.8 meV/atom above DFT's lowest, where the learned potential had +6.2 above its own lowest of these.
On the final k-mesh, 5×4×1, the largest force is 0.015 eV/Å.
The gap is 3.29 eV, and the smallest direct one 3.53 eV.
The valence top lies at Γ, and is 94% I p and 6% Zn d. Its inverse masses along x, y and z are 0.66, 0.66 and 0.00 per electron mass.
The conduction bottom lies at Y, and is 59% Zn s, 28% I p and 11% I d. Its inverse masses along x, y and z are -0.12, 1.55 and 0.81 per electron mass.
The relaxation and the bands in r²SCAN+rVV10 took 54.42 CPU core-hours.
In our DFT code, on that code's own k-mesh, r²SCAN without rVV10 gives a gap of 3.40 eV and the hybrid with 24.5% exact exchange 5.03 eV. That share is 1/ε∞, with ε∞ = 4.09 from r²SCAN's linear response for this state. Adding the shift gives 4.91 eV.
The r²SCAN and hybrid runs together took 5 CPU core-hours.

S6, an ordered state, has 24 atoms in the cell that was calculated.
Its relaxation, from the learned potential's structure, with the volume in Å³/atom, the pressure in GPa, the largest force in eV/Å and the energy in meV/atom above the last step's:
33.106 +0.12 0.061 +0.38
33.771 -0.12 0.069 +0.32
33.516 +0.09 0.012 -0.03
33.699 -0.04 0.021 0.00
Relaxed:
P1; a 5.189, b 7.503, c 22.131, α 89.9, β 90.0, γ 69.8
Zn 0.410 0.347 0.138
Zn 0.673 0.824 0.738
Zn 0.227 0.672 0.871
Zn 0.813 0.500 0.005
Zn 0.087 0.821 0.638
Zn 0.823 0.347 0.238
Zn 0.269 0.499 0.371
Zn 0.686 0.666 0.505
H 0.924 0.734 0.688
H 0.572 0.436 0.188
I 0.249 0.085 0.687
I 0.540 0.535 0.777
I 0.822 0.970 0.833
I 0.123 0.372 0.910
I 0.409 0.800 0.966
I 0.705 0.202 0.043
I 0.987 0.637 0.100
I 0.247 0.085 0.188
I 0.674 0.201 0.333
I 0.956 0.636 0.277
I 0.089 0.368 0.466
I 0.374 0.797 0.410
I 0.510 0.531 0.600
I 0.793 0.965 0.543
Zn has 4 H/I at 1.66–2.64 Å.
By those neighbours, the Zn polyhedra share corners with one another and form sheets. All the bonds between cations and anions together form sheets.

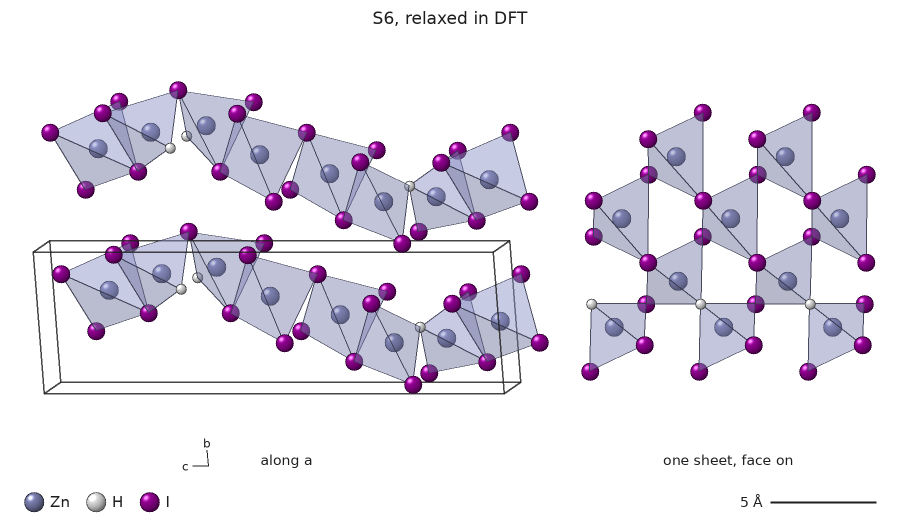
S6, relaxed in DFT, seen along a (left) and as one sheet, face on (right), with its conventional cell outlined. Polyhedra are drawn round Zn.

Volume 33.70 Å³/atom. Energy +0.3 meV/atom above DFT's lowest, where the learned potential had +1.5 above its own lowest of these.
On the final k-mesh, 5×4×1, the largest force is 0.019 eV/Å.
The gap is 3.40 eV, and the smallest direct one 3.42 eV.
The valence top lies at Γ, and is 94% I p and 5% Zn d. Its inverse masses along x, y and z are 0.62, 0.60 and 1.30 per electron mass.
The conduction bottom lies at Z, and is 58% Zn s, 27% I p and 10% I d. Its inverse masses along x, y and z are 0.49, 1.66 and 0.51 per electron mass.
The relaxation and the bands in r²SCAN+rVV10 took 951 s on 60 CPU cores (Intel(R) Xeon(R) Processor).
In our DFT code, on that code's own k-mesh, r²SCAN without rVV10 gives a gap of 3.47 eV and the hybrid with 24.5% exact exchange 5.08 eV. That share is 1/ε∞, with ε∞ = 4.07 from r²SCAN's linear response for S7, since this one's own ε∞ wasn't calculated. Adding the shift gives 5.01 eV.
The bands nearest the valence top, in eV from it:
Γ: -0.53 -0.49 -0.49 -0.36 -0.16 -0.10 -0.09 0.00 3.43 3.54 3.89 4.25 4.36 4.39 4.55 4.74
X: -0.54 -0.53 -0.52 -0.42 -0.21 -0.19 -0.11 -0.07 3.47 3.62 3.98 4.20 4.46 4.47 4.95 5.01
Y: -0.54 -0.54 -0.37 -0.37 -0.10 -0.09 -0.08 -0.08 3.46 3.46 4.09 4.09 4.43 4.44 4.55 4.56
Z: -0.77 -0.62 -0.46 -0.45 -0.32 -0.30 -0.28 -0.14 3.40 3.62 3.64 4.10 4.18 4.31 4.45 4.55
R_2: -0.55 -0.55 -0.41 -0.40 -0.30 -0.30 -0.05 -0.05 3.50 3.51 4.18 4.18 4.39 4.39 4.99 4.99
T_2: -0.60 -0.60 -0.50 -0.50 -0.30 -0.29 -0.21 -0.21 3.44 3.44 3.91 3.91 4.30 4.31 4.45 4.46
U_2: -0.55 -0.53 -0.53 -0.43 -0.21 -0.20 -0.12 -0.08 3.47 3.63 3.98 4.19 4.46 4.46 4.95 5.01
V_2: -0.55 -0.54 -0.40 -0.40 -0.30 -0.30 -0.05 -0.05 3.51 3.51 4.18 4.19 4.39 4.40 4.99 4.99
0.5 of the way from Γ to X: -0.61 -0.51 -0.45 -0.42 -0.27 -0.17 -0.10 -0.01 3.60 3.62 3.91 4.13 4.20 4.30 4.92 5.21
0.5 of the way from Y to Γ: -0.56 -0.51 -0.41 -0.36 -0.14 -0.09 -0.09 -0.02 3.43 3.51 3.95 4.22 4.36 4.44 4.52 4.68
0.5 of the way from Γ to Z: -0.68 -0.62 -0.47 -0.41 -0.30 -0.18 -0.16 -0.07 3.56 3.67 3.84 3.98 4.21 4.37 4.39 4.60
0.5 of the way from R_2 to Γ: -0.61 -0.55 -0.45 -0.40 -0.25 -0.15 -0.11 -0.03 3.60 3.61 3.95 4.10 4.22 4.29 4.96 5.16
0.5 of the way from Γ to T_2: -0.67 -0.58 -0.51 -0.45 -0.24 -0.18 -0.16 -0.09 3.56 3.62 3.92 4.04 4.17 4.32 4.42 4.58
0.5 of the way from U_2 to Γ: -0.61 -0.51 -0.45 -0.42 -0.27 -0.17 -0.10 -0.01 3.60 3.62 3.91 4.13 4.20 4.30 4.92 5.20
0.5 of the way from Γ to V_2: -0.61 -0.55 -0.45 -0.40 -0.24 -0.14 -0.12 -0.03 3.59 3.61 3.95 4.10 4.22 4.29 4.96 5.16
The density of states per eV and atom, smeared by 0.1 eV, against the energy in eV from the valence top. An orbital's share counts only what lies in the atoms' spheres. Energies with no states are left out. Columns: total, H s, Zn s, Zn p, Zn d, I p, I d.
-7.2: 0.05 0.00 0.00 0.00 0.03 0.00 0.00
-7.0: 0.63 0.06 0.02 0.01 0.46 0.00 0.00
-6.8: 0.16 0.02 0.01 0.00 0.12 0.00 0.00
-6.6: 0.12 0.00 0.00 0.00 0.11 0.00 0.00
-6.4: 3.42 0.00 0.01 0.00 3.17 0.08 0.00
-6.2: 8.53 0.00 0.01 0.00 8.03 0.10 0.01
-6.0: 3.63 0.00 0.00 0.00 3.47 0.02 0.00
-5.8: 0.11 0.00 0.00 0.00 0.10 0.00 0.00
-5.2: 0.02 0.00 0.00 0.00 0.00 0.00 0.00
-5.0: 0.38 0.02 0.08 0.00 0.07 0.06 0.00
-4.8: 0.40 0.02 0.08 0.01 0.07 0.06 0.00
-4.6: 0.04 0.00 0.01 0.00 0.01 0.01 0.00
-4.4: 0.31 0.00 0.06 0.00 0.01 0.09 0.00
-4.2: 0.58 0.00 0.11 0.01 0.03 0.17 0.00
-4.0: 0.42 0.00 0.08 0.00 0.02 0.12 0.00
-3.8: 0.34 0.00 0.06 0.00 0.01 0.10 0.00
-3.6: 0.55 0.00 0.09 0.01 0.02 0.17 0.00
-3.4: 0.24 0.00 0.04 0.00 0.01 0.08 0.00
-3.2: 0.05 0.00 0.01 0.00 0.00 0.02 0.00
-3.0: 0.19 0.00 0.00 0.01 0.00 0.07 0.00
-2.8: 0.51 0.00 0.00 0.03 0.01 0.20 0.00
-2.6: 0.87 0.01 0.00 0.05 0.02 0.35 0.00
-2.4: 0.85 0.01 0.00 0.05 0.02 0.34 0.00
-2.2: 0.74 0.01 0.01 0.04 0.03 0.30 0.00
-2.0: 0.85 0.01 0.01 0.05 0.03 0.36 0.00
-1.8: 0.96 0.01 0.01 0.05 0.04 0.42 0.00
-1.6: 1.20 0.01 0.01 0.05 0.05 0.55 0.00
-1.4: 1.19 0.01 0.01 0.05 0.05 0.56 0.00
-1.2: 1.58 0.01 0.00 0.07 0.07 0.76 0.00
-1.0: 1.29 0.01 0.00 0.05 0.05 0.64 0.00
-0.8: 1.18 0.01 0.00 0.03 0.04 0.61 0.00
-0.6: 1.19 0.01 0.00 0.02 0.04 0.64 0.00
-0.4: 0.90 0.00 0.00 0.01 0.03 0.49 0.00
-0.2: 0.99 0.00 0.00 0.01 0.02 0.56 0.00
0.0: 0.49 0.00 0.00 0.00 0.01 0.28 0.00
0.2: 0.02 0.00 0.00 0.00 0.00 0.01 0.00
3.2: 0.01 0.00 0.00 0.00 0.00 0.00 0.00
3.4: 0.16 0.00 0.05 0.00 0.00 0.02 0.01
3.6: 0.49 0.00 0.15 0.01 0.00 0.07 0.02
3.8: 0.38 0.00 0.11 0.01 0.00 0.06 0.02
4.0: 0.50 0.00 0.14 0.01 0.00 0.09 0.02
4.2: 0.56 0.00 0.16 0.01 0.00 0.11 0.03
4.4: 0.46 0.00 0.12 0.01 0.00 0.09 0.02
4.6: 0.23 0.00 0.04 0.02 0.00 0.03 0.01
4.8: 0.25 0.00 0.03 0.02 0.00 0.03 0.02
5.0: 0.38 0.00 0.05 0.03 0.00 0.04 0.02
5.2: 0.44 0.00 0.04 0.04 0.01 0.04 0.03
5.4: 0.48 0.00 0.01 0.06 0.01 0.04 0.03
5.6: 0.62 0.00 0.01 0.07 0.01 0.05 0.04
5.8: 0.82 0.00 0.02 0.10 0.01 0.07 0.06
6.0: 0.72 0.00 0.01 0.09 0.01 0.05 0.06
6.2: 0.84 0.00 0.01 0.10 0.02 0.07 0.07
6.4: 0.83 0.00 0.01 0.11 0.02 0.07 0.07
6.6: 0.75 0.00 0.01 0.09 0.01 0.06 0.07
6.8: 0.68 0.00 0.01 0.08 0.01 0.05 0.06
7.0: 0.59 0.00 0.01 0.06 0.01 0.04 0.06
7.2: 0.78 0.00 0.01 0.09 0.01 0.05 0.08
7.4: 0.65 0.00 0.00 0.07 0.01 0.04 0.07
7.6: 0.79 0.00 0.01 0.08 0.02 0.05 0.09

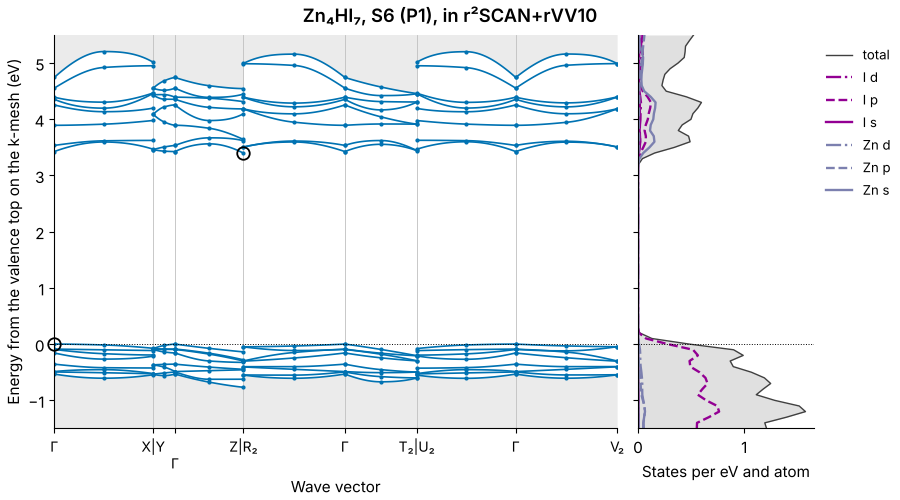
Bands and density of states of S6, in its cell of 24 atoms. The gap is 3.40 eV and indirect. The valence top lies at Γ with most weight on I p, and the conduction bottom at Z with most on Zn s. Dots are calculated levels and lines join them in order of energy; only 16 bands round the valence top were kept, and any others lie in the grey areas. Rings mark the band edges.

S64, an ordered state, has 24 atoms in the cell that was calculated.
Relaxed:
P1; a 5.153, b 7.370, c 22.663, α 83.6, β 89.4, γ 69.6
Zn 0.311 0.997 0.996
Zn 0.982 0.752 0.729
Zn 0.136 0.257 0.271
Zn 0.806 0.996 0.505
Zn 0.880 0.870 0.869
Zn 0.241 0.133 0.134
Zn 0.382 0.785 0.633
Zn 0.735 0.222 0.365
H 0.984 0.143 0.318
H 0.134 0.864 0.681
I 0.812 0.500 0.683
I 0.301 0.509 0.318
I 0.710 0.703 0.961
I 0.427 0.280 0.039
I 0.571 0.029 0.772
I 0.553 0.976 0.230
I 0.985 0.164 0.904
I 0.133 0.847 0.092
I 0.279 0.587 0.826
I 0.841 0.421 0.173
I 0.224 0.678 0.538
I 0.905 0.312 0.463
I 0.499 0.099 0.597
I 0.617 0.912 0.408
Zn has 4 H/I at 1.64–2.66 Å.
By those neighbours, the Zn polyhedra share corners and edges with one another and form sheets. All the bonds between cations and anions together form sheets.
Volume 33.39 Å³/atom. Energy +5.6 meV/atom above DFT's lowest, where the learned potential had +7.0 above its own lowest of these.
On the final k-mesh, 5×4×1, the largest force is 0.014 eV/Å.
The gap is 3.33 eV, and the smallest direct one 3.54 eV.
The valence top lies at Γ, and is 93% I p and 6% Zn d. Its inverse masses along x, y and z are 0.53, 1.76 and 0.06 per electron mass.
The conduction bottom lies at Z, and is 58% Zn s, 28% I p and 10% I d. Its inverse masses along x, y and z are -0.27, 1.33 and 0.56 per electron mass.
The relaxation and the bands in r²SCAN+rVV10 took 20.3 CPU core-hours.
In our DFT code, on that code's own k-mesh, r²SCAN without rVV10 gives a gap of 3.43 eV and the hybrid with 25.1% exact exchange 5.08 eV. That share is 1/ε∞, with ε∞ = 3.99 from r²SCAN's linear response for this state. Adding the shift gives 4.98 eV.
The r²SCAN and hybrid runs together took 3.26 CPU core-hours.

S676, an ordered state, has 24 atoms in the cell that was calculated.
Relaxed:
P-1; a 8.605, b 10.286, c 10.589, α 69.3, β 80.1, γ 80.5
Zn 2i 0.666 0.662 0.208
Zn 2i 0.118 0.710 0.614
Zn 2i 0.327 0.765 0.339
Zn 2i 0.115 0.145 0.193
H 2i 0.264 0.764 0.495
I 2i 0.840 0.859 0.563
I 2i 0.131 0.904 0.160
I 2i 0.579 0.485 0.679
I 2i 0.674 0.690 0.954
I 2i 0.927 0.552 0.316
I 2i 0.818 0.255 0.166
I 2i 0.581 0.899 0.257
Zn has 4 H/I at 1.64–2.66 Å.
By those neighbours, the Zn polyhedra share corners and edges with one another and form sheets. All the bonds between cations and anions together form sheets.
Volume 35.74 Å³/atom. Energy +13.7 meV/atom above DFT's lowest, where the learned potential had +16.8 above its own lowest of these.
On the final k-mesh, 3×3×3, the largest force is 0.010 eV/Å.
The gap is 3.51 eV, and direct to within 0.005 eV.
The valence top lies at Γ, and is 93% I p and 5% Zn d. Its inverse masses along x, y and z are 0.48, 1.14 and 0.78 per electron mass.
The conduction bottom lies at Z, and is 60% Zn s, 25% I p, 8% I d and 4% I s. Its inverse masses along x, y and z are 1.56, 0.65 and 1.62 per electron mass.
The relaxation and the bands in r²SCAN+rVV10 took 31.92 CPU core-hours.
In our DFT code, on that code's own k-mesh, r²SCAN without rVV10 gives a gap of 3.55 eV and the hybrid with 26.2% exact exchange 5.28 eV. That share is 1/ε∞, with ε∞ = 3.82 from r²SCAN's linear response for this state. Adding the shift gives 5.24 eV.
The r²SCAN and hybrid runs together took 2.54 CPU core-hours.

S7, an ordered state, has 24 atoms in the cell that was calculated.
Its relaxation, from the learned potential's structure, with the volume in Å³/atom, the pressure in GPa, the largest force in eV/Å and the energy in meV/atom above the last step's:
33.315 +0.12 0.067 +0.41
33.985 -0.09 0.070 +0.23
33.796 -0.01 0.011 0.00
Relaxed:
C2; a 14.021, b 5.192, c 22.878, α 90.0, β 103.1, γ 90.0
Zn 4c 0.843 0.559 0.165
Zn 4c 0.771 0.093 0.436
Zn 4c 0.192 0.147 0.933
Zn 4c 0.188 0.082 0.705
H 4c 0.780 0.352 0.116
I 4c 0.869 0.343 0.530
I 4c 0.043 0.854 0.883
I 4c 0.949 0.344 0.262
I 4c 0.680 0.337 0.338
I 4c 0.351 0.866 0.973
I 4c 0.709 0.829 0.203
I 4c 0.903 0.840 0.393
Zn has 4 H/I at 1.65–2.64 Å.
By those neighbours, the Zn polyhedra share corners and edges with one another and form sheets. All the bonds between cations and anions together form sheets.

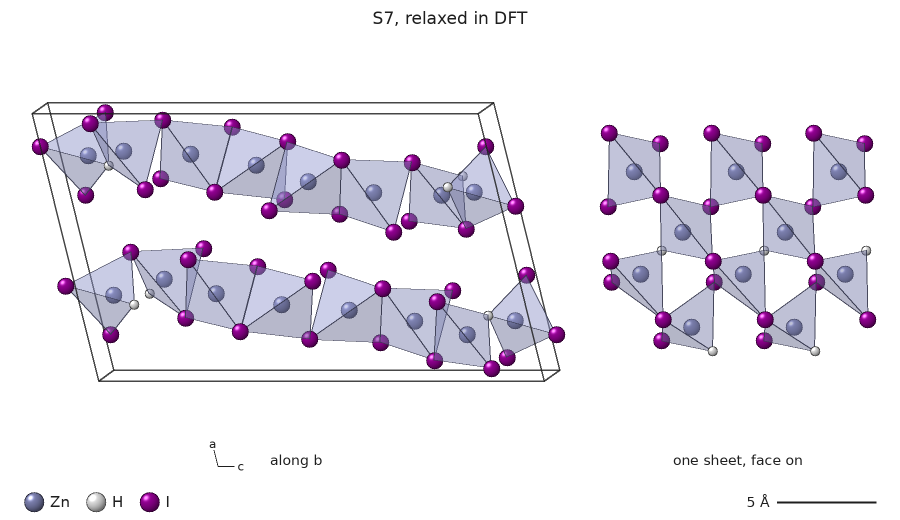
S7, relaxed in DFT, seen along b (left) and as one sheet, face on (right), with its conventional cell outlined. Polyhedra are drawn round Zn.

Volume 33.80 Å³/atom. Energy 0.0 meV/atom above DFT's lowest, where the learned potential had +1.6 above its own lowest of these.
On the final k-mesh, 5×4×1, the largest force is 0.024 eV/Å.
The gap is 3.38 eV, and the smallest direct one 3.50 eV.
The valence top lies at A, and is 94% I p and 6% Zn d. Its inverse masses along x, y and z are 0.66, 0.72 and 0.13 per electron mass.
The conduction bottom lies at M_2, and is 57% Zn s, 29% I p and 10% I d. Its inverse masses along x, y and z are 1.43, 0.20 and 1.28 per electron mass.
The relaxation and the bands in r²SCAN+rVV10 took 773 s on 60 CPU cores (Intel(R) Xeon(R) Processor).
In our DFT code, on that code's own k-mesh, r²SCAN without rVV10 gives a gap of 3.51 eV and the hybrid with 24.5% exact exchange 5.13 eV. That share is 1/ε∞, with ε∞ = 4.07 from r²SCAN's linear response for this state. Adding the shift gives 5.00 eV.
The bands nearest the valence top, in eV from it:
Γ: -0.61 -0.57 -0.54 -0.44 -0.30 -0.22 -0.04 0.00 3.63 3.66 3.77 3.96 4.21 4.38 4.48 4.78
C: -0.62 -0.58 -0.56 -0.52 -0.38 -0.36 -0.20 -0.16 3.62 3.77 3.96 3.98 4.28 4.39 4.61 4.89
C_2: -0.62 -0.58 -0.56 -0.52 -0.38 -0.36 -0.20 -0.16 3.62 3.77 3.96 3.98 4.28 4.39 4.61 4.89
Y_2: -0.63 -0.60 -0.54 -0.53 -0.48 -0.45 -0.36 -0.33 3.44 3.50 3.57 3.85 4.12 4.37 4.41 4.48
M_2: -0.64 -0.63 -0.52 -0.49 -0.45 -0.42 -0.42 -0.33 3.38 3.52 3.68 3.78 4.16 4.28 4.47 4.58
D: -0.70 -0.66 -0.49 -0.47 -0.39 -0.33 -0.22 -0.14 3.63 3.83 3.91 3.92 4.36 4.38 4.62 4.90
D_2: -0.70 -0.66 -0.49 -0.47 -0.39 -0.33 -0.22 -0.14 3.63 3.83 3.91 3.92 4.36 4.38 4.62 4.90
A: -0.64 -0.60 -0.46 -0.38 -0.29 -0.27 -0.04 0.01 3.53 3.65 3.95 4.04 4.16 4.33 4.45 4.68
L_2: -0.63 -0.61 -0.55 -0.43 -0.38 -0.34 -0.30 -0.06 3.62 3.76 3.80 4.07 4.12 4.57 4.84 4.94
V_2: -0.61 -0.58 -0.56 -0.45 -0.37 -0.34 -0.33 -0.06 3.68 3.76 3.84 3.85 4.31 4.45 4.90 4.91
0.5 of the way from Γ to C: -0.61 -0.60 -0.50 -0.46 -0.38 -0.34 -0.16 -0.08 3.49 3.68 4.00 4.06 4.26 4.35 5.05 5.18
0.5 of the way from C_2 to Y_2: -0.68 -0.67 -0.55 -0.53 -0.42 -0.39 -0.29 -0.23 3.42 3.63 3.72 3.86 4.26 4.38 4.63 4.90
0.5 of the way from Y_2 to Γ: -0.72 -0.62 -0.57 -0.49 -0.41 -0.29 -0.27 -0.11 3.56 3.64 3.78 3.90 4.12 4.30 4.46 4.64
0.5 of the way from Γ to M_2: -0.74 -0.68 -0.53 -0.48 -0.39 -0.31 -0.26 -0.11 3.54 3.64 3.80 3.92 4.09 4.37 4.41 4.67
0.5 of the way from M_2 to D: -0.66 -0.64 -0.55 -0.54 -0.48 -0.37 -0.29 -0.23 3.44 3.61 3.73 3.86 4.31 4.40 4.61 4.86
0.5 of the way from D_2 to A: -0.62 -0.59 -0.49 -0.49 -0.35 -0.34 -0.17 -0.09 3.48 3.69 4.01 4.03 4.27 4.36 5.03 5.18
0.5 of the way from A to Γ: -0.62 -0.58 -0.48 -0.42 -0.30 -0.24 -0.04 0.00 3.57 3.65 3.89 3.97 4.20 4.38 4.43 4.74
0.5 of the way from L_2 to Γ: -0.63 -0.59 -0.52 -0.44 -0.40 -0.31 -0.20 -0.05 3.47 3.71 3.95 4.01 4.26 4.37 4.92 5.08
0.5 of the way from Γ to V_2: -0.65 -0.61 -0.52 -0.44 -0.40 -0.31 -0.19 -0.05 3.47 3.69 3.96 4.02 4.26 4.37 4.92 5.07
The density of states per eV and atom, smeared by 0.1 eV, against the energy in eV from the valence top. An orbital's share counts only what lies in the atoms' spheres. Energies with no states are left out. Columns: total, H s, Zn s, Zn p, Zn d, I p, I d.
-7.2: 0.24 0.02 0.01 0.00 0.17 0.00 0.00
-7.0: 0.57 0.05 0.02 0.01 0.41 0.00 0.00
-6.8: 0.03 0.00 0.00 0.00 0.02 0.00 0.00
-6.6: 0.22 0.00 0.00 0.00 0.20 0.01 0.00
-6.4: 4.72 0.00 0.01 0.00 4.38 0.09 0.01
-6.2: 8.83 0.00 0.01 0.00 8.34 0.10 0.01
-6.0: 2.04 0.00 0.00 0.00 1.95 0.01 0.00
-5.8: 0.02 0.00 0.00 0.00 0.02 0.00 0.00
-5.2: 0.13 0.01 0.03 0.00 0.02 0.02 0.00
-5.0: 0.38 0.02 0.08 0.00 0.07 0.05 0.00
-4.8: 0.25 0.01 0.05 0.00 0.04 0.04 0.00
-4.6: 0.07 0.00 0.01 0.00 0.01 0.01 0.00
-4.4: 0.16 0.00 0.03 0.00 0.01 0.05 0.00
-4.2: 0.64 0.00 0.12 0.00 0.02 0.19 0.00
-4.0: 0.67 0.00 0.12 0.00 0.03 0.20 0.00
-3.8: 0.55 0.00 0.09 0.01 0.02 0.17 0.00
-3.6: 0.38 0.00 0.06 0.01 0.01 0.12 0.00
-3.4: 0.10 0.00 0.02 0.00 0.00 0.03 0.00
-3.2: 0.04 0.00 0.00 0.00 0.00 0.02 0.00
-3.0: 0.28 0.00 0.00 0.02 0.00 0.10 0.00
-2.8: 0.61 0.00 0.00 0.04 0.01 0.24 0.00
-2.6: 0.93 0.01 0.01 0.05 0.02 0.37 0.00
-2.4: 0.83 0.01 0.01 0.05 0.03 0.34 0.00
-2.2: 0.72 0.01 0.01 0.04 0.03 0.29 0.00
-2.0: 0.82 0.01 0.01 0.05 0.03 0.35 0.00
-1.8: 0.98 0.01 0.01 0.05 0.04 0.43 0.00
-1.6: 1.14 0.01 0.01 0.05 0.05 0.52 0.00
-1.4: 1.27 0.01 0.01 0.05 0.05 0.60 0.00
-1.2: 1.47 0.01 0.00 0.05 0.06 0.72 0.00
-1.0: 1.27 0.01 0.00 0.04 0.05 0.63 0.00
-0.8: 1.34 0.01 0.00 0.03 0.04 0.69 0.00
-0.6: 1.29 0.01 0.00 0.02 0.04 0.69 0.00
-0.4: 1.16 0.00 0.00 0.01 0.03 0.65 0.00
-0.2: 0.61 0.00 0.00 0.00 0.02 0.35 0.00
0.0: 0.25 0.00 0.00 0.00 0.01 0.14 0.00
0.2: 0.01 0.00 0.00 0.00 0.00 0.01 0.00
3.2: 0.01 0.00 0.00 0.00 0.00 0.00 0.00
3.4: 0.16 0.00 0.05 0.00 0.00 0.03 0.01
3.6: 0.51 0.00 0.16 0.01 0.00 0.08 0.02
3.8: 0.55 0.00 0.17 0.01 0.00 0.10 0.02
4.0: 0.45 0.00 0.14 0.01 0.00 0.09 0.02
4.2: 0.36 0.00 0.09 0.01 0.00 0.07 0.02
4.4: 0.47 0.00 0.11 0.01 0.00 0.09 0.02
4.6: 0.27 0.00 0.05 0.01 0.00 0.04 0.01
4.8: 0.35 0.00 0.05 0.03 0.00 0.04 0.02
5.0: 0.43 0.01 0.05 0.04 0.01 0.05 0.03
5.2: 0.40 0.00 0.02 0.04 0.01 0.03 0.03
5.4: 0.51 0.00 0.01 0.06 0.01 0.04 0.03
5.6: 0.74 0.00 0.01 0.09 0.01 0.06 0.05
5.8: 0.70 0.00 0.01 0.08 0.01 0.05 0.05
6.0: 0.82 0.00 0.01 0.10 0.01 0.06 0.06
6.2: 0.78 0.00 0.01 0.10 0.01 0.06 0.06
6.4: 0.78 0.00 0.01 0.10 0.01 0.06 0.07
6.6: 0.63 0.00 0.00 0.08 0.01 0.05 0.06
6.8: 0.68 0.00 0.01 0.08 0.01 0.05 0.07
7.0: 0.72 0.00 0.01 0.09 0.01 0.05 0.07
7.2: 0.75 0.00 0.01 0.08 0.01 0.05 0.08
7.4: 0.80 0.00 0.01 0.08 0.02 0.05 0.09
7.6: 0.82 0.00 0.01 0.08 0.02 0.05 0.09

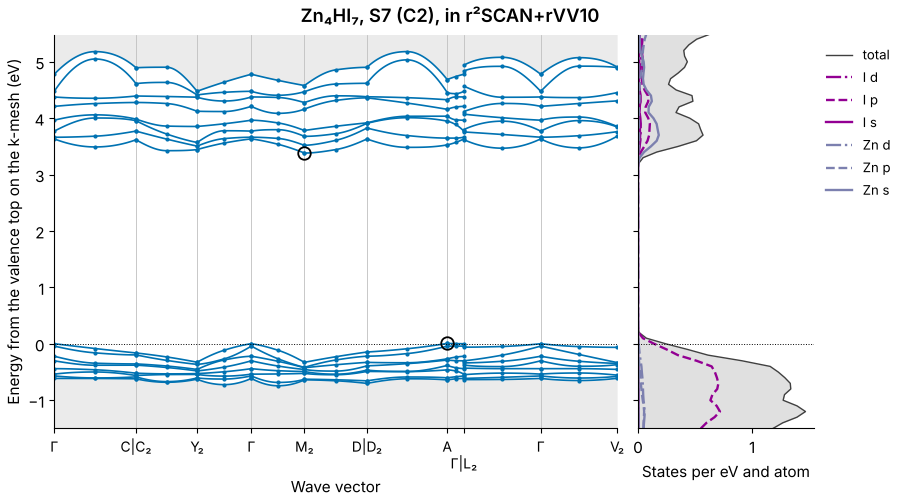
Bands and density of states of S7, in its cell of 24 atoms. The gap is 3.38 eV and indirect. The valence top lies at A with most weight on I p, and the conduction bottom at M₂ with most on Zn s. Dots are calculated levels and lines join them in order of energy; only 16 bands round the valence top were kept, and any others lie in the grey areas. Rings mark the band edges.

S8, an ordered state, has 48 atoms in the cell that was calculated.
Its relaxation, from the learned potential's structure, with the volume in Å³/atom, the pressure in GPa, the largest force in eV/Å and the energy in meV/atom above the last step's:
33.102 +0.13 0.080 +0.43
33.768 -0.15 0.079 +0.28
33.521 +0.01 0.013 0.00
Relaxed:
P1; a 5.269, b 7.513, c 43.533, α 94.3, β 90.0, γ 110.5
Zn 0.296 0.539 0.942
Zn 0.264 0.479 0.611
Zn 0.645 0.277 0.545
Zn 0.220 0.217 0.496
Zn 0.874 0.693 0.677
Zn 0.692 0.328 0.876
Zn 0.086 0.118 0.810
Zn 0.480 0.906 0.744
Zn 0.586 0.160 0.446
Zn 0.073 0.967 0.126
Zn 0.472 0.938 0.076
Zn 0.900 0.748 0.009
Zn 0.495 0.851 0.194
Zn 0.005 0.961 0.380
Zn 0.388 0.766 0.312
Zn 0.959 0.736 0.262
H 0.463 0.346 0.521
H 0.229 0.864 0.101
H 0.335 0.089 0.470
H 0.217 0.838 0.287
I 0.675 0.789 0.629
I 0.972 0.383 0.660
I 0.074 0.578 0.562
I 0.368 0.169 0.595
I 0.791 0.991 0.523
I 0.702 0.849 0.960
I 0.997 0.438 0.990
I 0.097 0.638 0.894
I 0.392 0.228 0.924
I 0.493 0.428 0.828
I 0.788 0.018 0.858
I 0.887 0.216 0.761
I 0.182 0.807 0.792
I 0.281 0.003 0.695
I 0.577 0.596 0.726
I 0.382 0.138 0.175
I 0.659 0.689 0.146
I 0.903 0.214 0.101
I 0.309 0.056 0.027
I 0.599 0.639 0.057
I 0.018 0.445 0.468
I 0.419 0.270 0.397
I 0.714 0.859 0.429
I 0.815 0.066 0.331
I 0.110 0.653 0.362
I 0.544 0.490 0.288
I 0.822 0.013 0.242
I 0.096 0.564 0.214
Zn has 4 H/I at 1.66–2.66 Å.
By those neighbours, the Zn polyhedra share corners with one another and form sheets. All the bonds between cations and anions together form sheets.

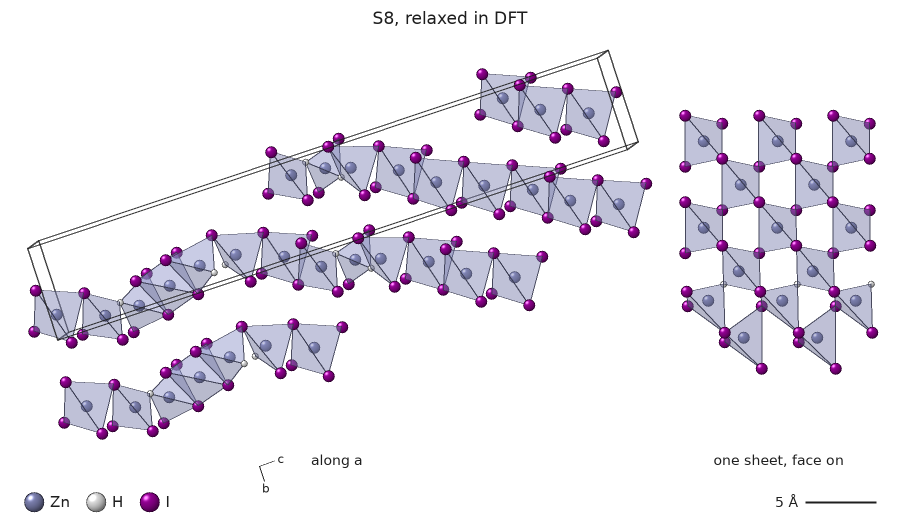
S8, relaxed in DFT, seen along a (left) and as one sheet, face on (right), with its conventional cell outlined. Polyhedra are drawn round Zn.

Volume 33.52 Å³/atom. Energy +0.7 meV/atom above DFT's lowest, where the learned potential had +1.7 above its own lowest of these.
On the final k-mesh, 5×4×1, the largest force is 0.013 eV/Å.
The gap is 3.11 eV, and direct.
The valence top lies at k = (0.000, 0.000, 0.000) in the calculated cell's axes, and is 94% I p and 5% Zn d. Its inverse masses along x, y and z are 0.87, 0.66 and 0.01 per electron mass.
The conduction bottom lies at k = (0.000, 0.000, 0.000) in the calculated cell's axes, and is 52% Zn s, 22% I s, 20% I p and 4% I d. Its inverse masses along x, y and z are 2.37, 2.97 and -0.03 per electron mass.
The relaxation and the bands in r²SCAN+rVV10 took 3959 s on 60 CPU cores (Intel(R) Xeon(R) Processor).
In our DFT code, on that code's own k-mesh, r²SCAN without rVV10 gives a gap of 3.16 eV and the hybrid with 24.5% exact exchange 4.72 eV. That share is 1/ε∞, with ε∞ = 4.07 from r²SCAN's linear response for S7, since this one's own ε∞ wasn't calculated. Adding the shift gives 4.66 eV.
The density of states per eV and atom, smeared by 0.1 eV, against the energy in eV from the valence top. An orbital's share counts only what lies in the atoms' spheres. Energies with no states are left out. Columns: total, H s, Zn s, Zn p, Zn d, I p, I d.
-7.4: 0.01 0.00 0.00 0.00 0.01 0.00 0.00
-7.2: 0.41 0.04 0.02 0.01 0.30 0.00 0.00
-7.0: 0.39 0.04 0.01 0.01 0.29 0.00 0.00
-6.8: 0.03 0.00 0.00 0.00 0.03 0.00 0.00
-6.6: 1.80 0.00 0.00 0.00 1.66 0.04 0.00
-6.4: 7.52 0.00 0.01 0.00 7.03 0.12 0.01
-6.2: 5.97 0.00 0.00 0.00 5.68 0.04 0.00
-6.0: 0.48 0.00 0.00 0.00 0.46 0.00 0.00
-5.6: 0.03 0.00 0.01 0.00 0.01 0.00 0.00
-5.4: 0.07 0.00 0.01 0.00 0.02 0.01 0.00
-5.2: 0.17 0.01 0.03 0.00 0.04 0.02 0.00
-5.0: 0.29 0.01 0.06 0.00 0.05 0.04 0.00
-4.8: 0.13 0.00 0.03 0.00 0.01 0.03 0.00
-4.6: 0.37 0.00 0.07 0.00 0.02 0.10 0.00
-4.4: 0.50 0.00 0.10 0.01 0.02 0.14 0.00
-4.2: 0.50 0.00 0.10 0.00 0.02 0.14 0.00
-4.0: 0.43 0.00 0.08 0.00 0.02 0.13 0.00
-3.8: 0.35 0.00 0.06 0.00 0.01 0.11 0.00
-3.6: 0.35 0.00 0.06 0.01 0.01 0.11 0.00
-3.4: 0.13 0.00 0.02 0.00 0.00 0.04 0.00
-3.2: 0.13 0.00 0.00 0.01 0.00 0.05 0.00
-3.0: 0.38 0.00 0.00 0.02 0.01 0.14 0.00
-2.8: 0.80 0.01 0.00 0.05 0.02 0.31 0.00
-2.6: 0.90 0.01 0.01 0.05 0.03 0.36 0.00
-2.4: 0.70 0.01 0.00 0.04 0.02 0.28 0.00
-2.2: 0.80 0.01 0.01 0.04 0.03 0.33 0.00
-2.0: 0.97 0.01 0.01 0.05 0.04 0.42 0.00
-1.8: 1.13 0.01 0.01 0.05 0.04 0.50 0.00
-1.6: 1.26 0.01 0.01 0.05 0.05 0.58 0.00
-1.4: 1.44 0.01 0.00 0.06 0.06 0.69 0.00
-1.2: 1.39 0.01 0.00 0.06 0.06 0.68 0.00
-1.0: 1.16 0.01 0.00 0.03 0.04 0.59 0.00
-0.8: 1.19 0.01 0.00 0.02 0.04 0.63 0.00
-0.6: 0.95 0.00 0.00 0.01 0.03 0.52 0.00
-0.4: 0.92 0.00 0.00 0.01 0.02 0.52 0.00
-0.2: 0.72 0.00 0.00 0.00 0.02 0.42 0.00
0.0: 0.18 0.00 0.00 0.00 0.00 0.10 0.00
3.0: 0.01 0.00 0.00 0.00 0.00 0.00 0.00
3.2: 0.10 0.00 0.03 0.00 0.00 0.01 0.00
3.4: 0.33 0.00 0.10 0.01 0.00 0.05 0.01
3.6: 0.41 0.00 0.12 0.01 0.00 0.06 0.02
3.8: 0.44 0.00 0.12 0.01 0.00 0.08 0.02
4.0: 0.61 0.00 0.17 0.01 0.00 0.11 0.03
4.2: 0.58 0.00 0.16 0.01 0.00 0.12 0.03
4.4: 0.30 0.00 0.07 0.01 0.00 0.06 0.01
4.6: 0.24 0.00 0.03 0.02 0.00 0.03 0.01
4.8: 0.32 0.00 0.03 0.03 0.00 0.03 0.02
5.0: 0.40 0.00 0.03 0.04 0.01 0.03 0.03
5.2: 0.42 0.00 0.02 0.05 0.01 0.04 0.03
5.4: 0.55 0.00 0.01 0.06 0.01 0.04 0.04
5.6: 0.73 0.00 0.01 0.09 0.01 0.06 0.05
5.8: 0.78 0.00 0.01 0.10 0.01 0.06 0.06
6.0: 0.80 0.00 0.01 0.10 0.01 0.06 0.06
6.2: 0.82 0.00 0.01 0.10 0.01 0.07 0.07
6.4: 0.75 0.00 0.01 0.09 0.01 0.06 0.07
6.6: 0.72 0.00 0.01 0.09 0.01 0.06 0.06
6.8: 0.62 0.00 0.01 0.08 0.01 0.05 0.06
7.0: 0.64 0.00 0.01 0.07 0.01 0.04 0.07

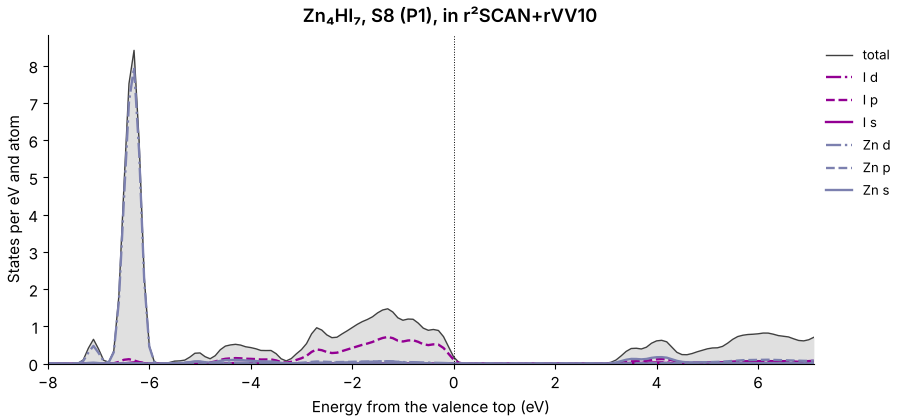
Density of states of S8, smeared by 0.1 eV. The gap on the k-mesh is 3.11 eV. The valence top has most weight on I p, and the conduction bottom on Zn s. No bands along a path were calculated for this cell of 48 atoms.
